# The electronic structure of Ca9Ge4Kr5O27, state by state

The nominal charges in Ca9Ge4Kr5O27 are Ca +2, Ge +4, Kr +4 and O -2. A search with a learned interatomic potential found its low states, of which a few were chosen to stand for the rest. The states were relaxed in DFT (VASP 6.6.1, r²SCAN+rVV10, PAW, a cutoff of 600 eV, no spin-orbit coupling and no U), keeping their symmetry. They were picked by the potential's energies, as the lowest states of the close polymorphs and of some unlike ones, with samples of the orderings, so some low states are left out. The relaxations used a coarser k-mesh than the final energies and bands. Spins started parallel, so other magnetic orders weren't tried here. A structure is given by its space group, its conventional cell in Å and degrees, and one atom of each site, with its Wyckoff position and fractional coordinates. Wave vectors and meshes refer to the primitive cell that was calculated, which isn't always the one printed. An atom's neighbours are those within 1.2 times the distance of its nearest, with each distance scaled by the two atoms' covalent radii, and any within the sum of those radii.

F1-1, one ordering of polymorph F1, has 45 atoms in the cell that was calculated.
Its relaxation, from the learned potential's structure, with the volume in Å³/atom, the pressure in GPa, the largest force in eV/Å and the energy in meV/atom above the last step's:
18.546 +0.21 0.481 +2.05
18.269 +0.48 0.498 +1.65
18.045 +0.13 0.211 +0.64
18.066 -0.12 0.173 +0.37
18.011 +0.01 0.249 +0.35
18.038 +0.06 0.102 +0.18
18.087 -0.08 0.088 +0.18
18.040 -0.04 0.052 +0.10
17.968 -0.01 0.108 +0.08
17.897 +0.01 0.120 +0.07
17.907 0.00 0.105 +0.04
17.990 -0.07 0.075 +0.02
17.999 0.00 0.024 0.00
Relaxed:
P1; a 5.790, b 8.287, c 17.156, α 86.3, β 80.4, γ 88.7
Ca 0.360 0.038 0.764
Ca 0.192 0.769 0.609
Ca 0.845 0.137 0.660
Ca 0.317 0.111 0.493
Ca 0.029 0.396 0.827
Ca 0.606 0.581 0.715
Ca 0.755 0.438 0.521
Ca 0.399 0.741 0.918
Ca 0.917 0.048 0.942
Ge 0.920 0.827 0.796
Ge 0.280 0.339 0.625
Ge 0.719 0.849 0.572
Ge 0.503 0.309 0.860
Kr 0.886 0.569 0.024
Kr 0.271 0.775 0.206
Kr 0.749 0.502 0.253
Kr 0.792 0.121 0.146
Kr 0.194 0.167 0.314
O 0.383 0.986 0.033
O 0.574 0.869 0.673
O 0.072 0.308 0.563
O 0.627 0.285 0.759
O 0.114 0.859 0.864
O 0.652 0.910 0.842
O 0.103 0.549 0.406
O 0.675 0.257 0.421
O 0.058 0.932 0.711
O 0.371 0.380 0.061
O 0.726 0.280 0.916
O 0.907 0.625 0.776
O 0.294 0.370 0.131
O 0.968 0.974 0.549
O 0.496 0.872 0.515
O 0.660 0.916 0.335
O 0.577 0.893 0.016
O 0.388 0.512 0.854
O 0.814 0.838 0.361
O 0.500 0.365 0.432
O 0.190 0.908 0.021
O 0.852 0.653 0.582
O 0.393 0.533 0.619
O 0.249 0.190 0.883
O 0.143 0.264 0.718
O 0.526 0.218 0.589
O 0.241 0.649 0.417
Ca has 5 to 7 O at 2.19–2.73 Å (uncounted ones from 2.71); Ge has 4 O at 1.74–1.80 Å; O–O contacts of 1.21–1.35 Å.
By those neighbours, the Ca polyhedra share corners, edges and faces with one another and form sheets; no two Ge share an anion; no two Kr share an anion. All the bonds between cations and anions together form isolated groups and sheets.

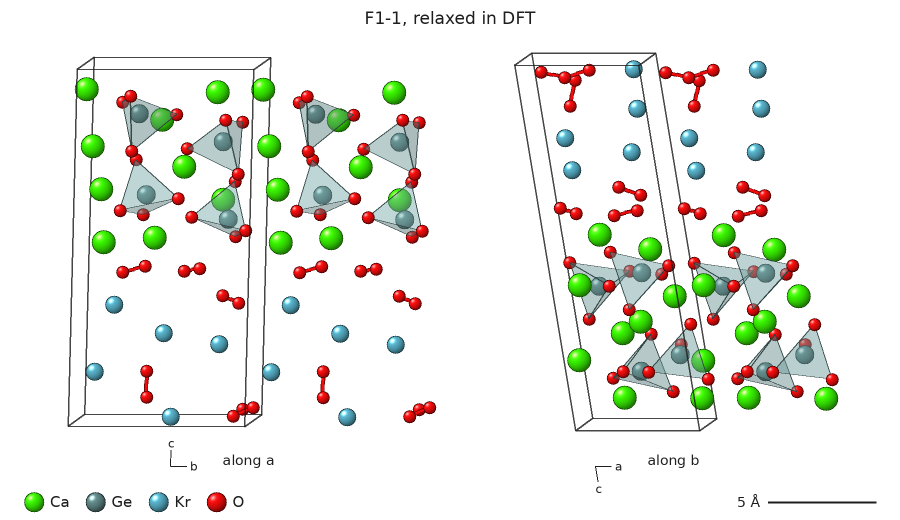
F1-1, relaxed in DFT, seen along a (left) and along b (right), with its conventional cell outlined. Polyhedra are drawn round Ge, and the bonds of Ca are left out.

Volume 18.00 Å³/atom. Energy +0.6 meV/atom above DFT's lowest, where the learned potential had 0.0 above its own lowest of these.
On the final k-mesh, 4×3×2, the largest force is 0.025 eV/Å.
The gap is 0.59 eV, and the smallest direct one 0.62 eV.
The valence top lies at k = (0.500, 0.000, 0.000) in the calculated cell's axes in the down spin, and is 96% O p. Its inverse masses along x, y and z are 0.14, 0.01 and 0.00 per electron mass.
The conduction bottom lies at k = (0.000, 0.333, 0.000) in the calculated cell's axes in the down spin, and is 96% O p. Its inverse masses along x, y and z are 0.06, 0.04 and 0.00 per electron mass.
The net moment's size is 8.00 μB for the 45 atoms, with O 0.00 to 0.89 in the atoms' spheres.
The relaxation and the bands in r²SCAN+rVV10 took 22957 s on 16 CPU cores (AMD EPYC).
The density of states per eV and atom, smeared by 0.1 eV, against the energy in eV from the valence top. An orbital's share counts only what lies in the atoms' spheres. Energies with no states are left out. Columns: total, O p, Ca d, Ge s, Ge p, Kr p, up, down.
-8.0: 0.20 0.16 0.00 0.00 0.00 0.00 0.00 0.20
-7.8: 0.11 0.09 0.00 0.00 0.00 0.00 0.00 0.11
-7.6: 0.03 0.02 0.00 0.00 0.00 0.00 0.00 0.03
-7.2: 0.12 0.06 0.00 0.02 0.00 0.00 0.03 0.08
-7.0: 0.61 0.31 0.00 0.12 0.00 0.01 0.21 0.40
-6.8: 0.50 0.28 0.00 0.08 0.00 0.00 0.14 0.35
-6.6: 0.39 0.23 0.00 0.05 0.00 0.00 0.17 0.22
-6.4: 0.26 0.19 0.00 0.01 0.00 0.00 0.11 0.16
-6.2: 0.01 0.01 0.00 0.00 0.00 0.00 0.01 0.01
-6.0: 0.07 0.05 0.00 0.00 0.00 0.00 0.04 0.03
-5.8: 0.15 0.10 0.00 0.00 0.00 0.01 0.06 0.08
-5.6: 0.07 0.03 0.00 0.00 0.00 0.02 0.01 0.07
-5.4: 0.30 0.04 0.00 0.00 0.00 0.18 0.14 0.16
-5.2: 0.62 0.03 0.00 0.00 0.00 0.41 0.31 0.31
-5.0: 0.52 0.04 0.00 0.00 0.00 0.34 0.23 0.28
-4.8: 0.55 0.04 0.00 0.00 0.00 0.36 0.26 0.29
-4.6: 0.78 0.16 0.01 0.00 0.04 0.37 0.40 0.38
-4.4: 0.84 0.27 0.01 0.00 0.07 0.26 0.42 0.42
-4.2: 0.90 0.31 0.01 0.00 0.08 0.26 0.45 0.45
-4.0: 0.74 0.26 0.01 0.00 0.07 0.21 0.36 0.38
-3.8: 0.53 0.28 0.01 0.00 0.06 0.03 0.27 0.25
-3.6: 0.38 0.22 0.01 0.00 0.05 0.00 0.21 0.17
-3.4: 0.12 0.07 0.00 0.00 0.02 0.00 0.06 0.06
-3.2: 0.03 0.02 0.00 0.00 0.00 0.00 0.03 0.00
-3.0: 0.23 0.15 0.00 0.00 0.00 0.00 0.15 0.08
-2.8: 0.61 0.39 0.01 0.00 0.00 0.01 0.30 0.31
-2.6: 0.82 0.55 0.01 0.00 0.01 0.01 0.44 0.38
-2.4: 0.87 0.59 0.02 0.00 0.01 0.00 0.52 0.36
-2.2: 0.81 0.54 0.02 0.00 0.01 0.00 0.45 0.35
-2.0: 0.97 0.67 0.02 0.00 0.01 0.00 0.57 0.40
-1.8: 0.89 0.61 0.03 0.00 0.00 0.00 0.46 0.43
-1.6: 0.96 0.67 0.03 0.00 0.00 0.00 0.48 0.48
-1.4: 0.85 0.61 0.02 0.00 0.00 0.00 0.44 0.41
-1.2: 0.76 0.55 0.01 0.00 0.00 0.00 0.44 0.32
-1.0: 0.44 0.32 0.01 0.00 0.00 0.00 0.23 0.21
-0.8: 0.28 0.20 0.00 0.00 0.00 0.00 0.14 0.14
-0.6: 0.12 0.09 0.00 0.00 0.00 0.00 0.10 0.03
-0.4: 0.04 0.03 0.00 0.00 0.00 0.00 0.04 0.00
-0.2: 0.02 0.02 0.00 0.00 0.00 0.00 0.00 0.02
0.0: 0.08 0.06 0.00 0.00 0.00 0.00 0.00 0.08
0.2: 0.01 0.01 0.00 0.00 0.00 0.00 0.00 0.01
0.4: 0.01 0.01 0.00 0.00 0.00 0.00 0.00 0.01
0.6: 0.10 0.08 0.00 0.00 0.00 0.00 0.00 0.10
0.8: 0.26 0.20 0.00 0.00 0.00 0.00 0.00 0.26
1.0: 0.18 0.13 0.00 0.00 0.00 0.00 0.00 0.18
1.2: 0.14 0.10 0.00 0.00 0.00 0.00 0.00 0.14
1.4: 0.18 0.14 0.00 0.00 0.00 0.00 0.00 0.18
1.6: 0.01 0.01 0.00 0.00 0.00 0.00 0.00 0.01
3.6: 0.01 0.00 0.00 0.00 0.00 0.00 0.01 0.00
3.8: 0.01 0.00 0.00 0.00 0.00 0.00 0.01 0.01
4.0: 0.04 0.01 0.00 0.00 0.00 0.00 0.02 0.01
4.2: 0.08 0.02 0.01 0.00 0.00 0.00 0.06 0.03
4.4: 0.11 0.03 0.01 0.00 0.00 0.00 0.05 0.05
4.6: 0.09 0.02 0.01 0.00 0.00 0.00 0.04 0.05
4.8: 0.13 0.03 0.02 0.01 0.00 0.00 0.07 0.06
5.0: 0.19 0.03 0.03 0.01 0.00 0.00 0.09 0.10
5.2: 0.26 0.03 0.06 0.01 0.00 0.00 0.13 0.12
5.4: 0.37 0.04 0.10 0.02 0.00 0.00 0.19 0.18
5.6: 0.45 0.05 0.11 0.02 0.00 0.00 0.23 0.21
5.8: 0.45 0.05 0.12 0.02 0.00 0.00 0.23 0.22
6.0: 0.56 0.06 0.18 0.02 0.00 0.01 0.29 0.27
6.2: 0.63 0.07 0.23 0.02 0.01 0.01 0.32 0.31
6.4: 0.66 0.07 0.25 0.02 0.01 0.00 0.32 0.34
6.6: 0.63 0.06 0.27 0.01 0.01 0.00 0.31 0.32
6.8: 0.66 0.05 0.29 0.01 0.01 0.01 0.34 0.32
7.0: 0.68 0.05 0.28 0.01 0.01 0.01 0.36 0.32
7.2: 0.76 0.06 0.33 0.01 0.01 0.01 0.38 0.38
7.4: 0.68 0.05 0.31 0.00 0.01 0.01 0.33 0.35
7.6: 0.72 0.05 0.34 0.00 0.01 0.01 0.36 0.36
7.8: 0.75 0.06 0.38 0.00 0.01 0.01 0.39 0.36

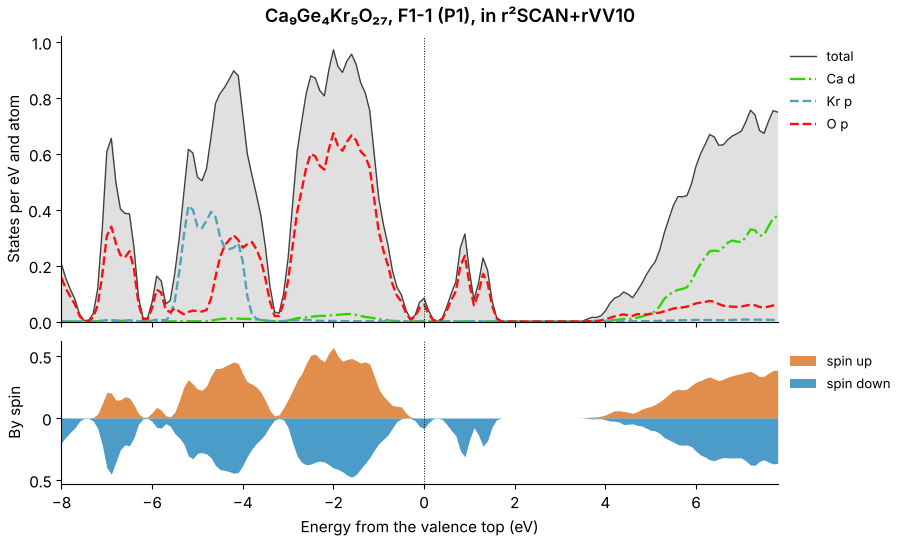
Density of states of F1-1, smeared by 0.1 eV. The gap on the k-mesh is 0.59 eV. The valence top has most weight on O p, and the conduction bottom on O p. No bands along a path were calculated for this cell of 45 atoms.

F1-SQS, a special quasirandom structure of polymorph F1, has 45 atoms in the cell that was calculated.
The relaxation didn't finish. Its last structure:
P1; a 5.647, b 8.259, c 17.649, α 101.7, β 93.0, γ 99.2
Ca 0.897 0.922 0.239
Ca 0.129 0.714 0.377
Ca 0.564 0.135 0.354
Ca 0.166 0.082 0.498
Ca 0.079 0.284 0.184
Ca 0.629 0.476 0.282
Ca 0.698 0.513 0.495
Ca 0.011 0.771 0.033
Ca 0.542 0.096 0.117
Ge 0.555 0.511 0.081
Ge 0.132 0.307 0.383
Ge 0.655 0.815 0.423
Ge 0.465 0.479 0.908
Kr 0.352 0.769 0.195
Kr 0.473 0.982 0.773
Kr 0.013 0.117 0.906
Kr 0.987 0.621 0.782
Kr 0.442 0.309 0.663
O 0.522 0.849 0.938
O 0.730 0.773 0.325
O 0.366 0.309 0.456
O 0.733 0.157 0.233
O 0.124 0.008 0.133
O 0.777 0.681 0.123
O 0.477 0.690 0.605
O 0.911 0.312 0.545
O 0.225 0.939 0.317
O 0.254 0.561 0.051
O 0.483 0.373 0.143
O 0.030 0.534 0.255
O 0.205 0.536 0.966
O 0.489 0.972 0.455
O 0.919 0.817 0.482
O 0.901 0.033 0.637
O 0.400 0.897 0.000
O 0.625 0.417 0.987
O 0.936 0.915 0.664
O 0.979 0.458 0.592
O 0.653 0.721 0.949
O 0.464 0.620 0.418
O 0.915 0.443 0.390
O 0.933 0.048 0.081
O 0.290 0.297 0.299
O 0.955 0.111 0.388
O 0.335 0.775 0.589
Ca has 5 to 7 O at 2.19–2.74 Å (uncounted ones from 2.74); Ge has 3 or 4 O at 1.74–2.08 Å; O–O contacts of 1.21–1.50 Å.
By those neighbours, the Ca polyhedra share corners, edges and faces with one another and form sheets; the Ge polyhedra share corners with one another and form isolated groups; no two Kr share an anion. All the bonds between cations and anions together form isolated groups and sheets.
Volume 17.61 Å³/atom. Energy +209.8 meV/atom above DFT's lowest, where the learned potential had +262.5 above its own lowest of these.
On the final k-mesh, 3×2×1, the largest force is 0.134 eV/Å.
The gap is 0.12 eV, and direct.
The valence top lies at k = (0.333, 0.000, 0.000) in the calculated cell's axes in the down spin, and is 95% O p. Its inverse masses along x, y and z are 0.02, 0.01 and 0.01 per electron mass.
The conduction bottom lies at k = (0.333, 0.000, 0.000) in the calculated cell's axes in the down spin, and is 91% O p. Its inverse masses along x, y and z are 0.05, 0.02 and 0.00 per electron mass.
The net moment's size is 0.00 μB for the 45 atoms, with O -0.88 to 0.90 and Kr -0.07 to 0.00 in the atoms' spheres.
The relaxation and the bands in r²SCAN+rVV10 took 5857 s on 60 CPU cores (AMD EPYC), not counting earlier runs of it.

S18, an ordered state, has 45 atoms in the cell that was calculated.
Relaxed:
P1; a 5.775, b 8.281, c 17.645, α 88.7, β 88.4, γ 88.4
Ca 0.579 0.962 0.753
Ca 0.834 0.255 0.603
Ca 0.153 0.879 0.652
Ca 0.774 0.933 0.492
Ca 0.879 0.593 0.812
Ca 0.362 0.427 0.705
Ca 0.321 0.601 0.519
Ca 0.453 0.233 0.899
Ca 0.920 0.919 0.924
Ge 0.004 0.165 0.784
Ge 0.737 0.683 0.619
Ge 0.328 0.182 0.569
Ge 0.384 0.672 0.844
Kr 0.856 0.400 0.008
Kr 0.443 0.150 0.180
Kr 0.937 0.794 0.110
Kr 0.932 0.951 0.316
Kr 0.430 0.650 0.242
O 0.393 0.974 0.011
O 0.419 0.146 0.664
O 0.981 0.725 0.559
O 0.311 0.714 0.748
O 0.771 0.122 0.849
O 0.246 0.072 0.827
O 0.029 0.524 0.413
O 0.444 0.806 0.423
O 0.913 0.077 0.702
O 0.936 0.414 0.199
O 0.130 0.691 0.899
O 0.032 0.370 0.767
O 0.940 0.355 0.263
O 0.093 0.061 0.546
O 0.583 0.168 0.514
O 0.326 0.207 0.371
O 0.210 0.072 0.994
O 0.506 0.471 0.837
O 0.450 0.320 0.360
O 0.616 0.696 0.430
O 0.595 0.048 0.999
O 0.189 0.376 0.578
O 0.629 0.490 0.613
O 0.624 0.788 0.866
O 0.820 0.743 0.708
O 0.510 0.810 0.584
O 0.886 0.423 0.430
Ca has 5 to 7 O at 2.19–2.74 Å (uncounted ones from 2.77); Ge has 4 O at 1.74–1.80 Å; O–O contacts of 1.21–1.35 Å.
By those neighbours, the Ca polyhedra share corners, edges and faces with one another and form sheets; no two Ge share an anion; no two Kr share an anion. All the bonds between cations and anions together form isolated groups and sheets.
Volume 18.73 Å³/atom. Energy +3.4 meV/atom above DFT's lowest, where the learned potential had +1.2 above its own lowest of these.
On the final k-mesh, 4×3×2, the largest force is 0.035 eV/Å.
The gap is 0.58 eV, and the smallest direct one 0.61 eV.
The valence top lies at k = (0.500, 0.000, 0.000) in the calculated cell's axes in the down spin, and is 96% O p. Its inverse masses along x, y and z are 0.20, 0.03 and 0.00 per electron mass.
The conduction bottom lies at k = (0.000, 0.000, 0.000) in the calculated cell's axes in the down spin, and is 96% O p. Its inverse masses along x, y and z are 0.06, 0.02 and 0.00 per electron mass.
The net moment's size is 8.00 μB for the 45 atoms, with O 0.00 to 0.88 in the atoms' spheres.
The relaxation and the bands in r²SCAN+rVV10 took 17776 s on 16 CPU cores (Intel(R) Xeon(R) Processor).

S2, an ordered state, has 45 atoms in the cell that was calculated.
Its relaxation, from the learned potential's structure, with the volume in Å³/atom, the pressure in GPa, the largest force in eV/Å and the energy in meV/atom above the last step's:
19.216 +0.21 0.494 +2.03
18.918 +0.48 0.520 +1.56
18.702 +0.07 0.196 +0.33
18.517 -0.02 0.188 +0.54
18.556 +0.05 0.313 +0.20
18.552 0.00 0.306 +0.42
18.657 -0.03 0.178 +0.09
18.630 +0.01 0.072 +0.07
18.565 +0.02 0.120 +0.05
18.529 +0.02 0.102 +0.04
18.539 -0.01 0.077 +0.02
18.544 +0.02 0.044 +0.02
18.606 +0.07 0.052 0.00
The relaxation didn't finish. Its last structure:
P1; a 5.776, b 8.270, c 17.537, α 91.2, β 90.3, γ 91.5
Ca 0.124 0.964 0.235
Ca 0.885 0.255 0.386
Ca 0.561 0.880 0.337
Ca 0.956 0.934 0.499
Ca 0.817 0.597 0.177
Ca 0.345 0.428 0.283
Ca 0.407 0.602 0.471
Ca 0.233 0.235 0.087
Ca 0.766 0.920 0.063
Ge 0.695 0.167 0.204
Ge 0.982 0.684 0.371
Ge 0.394 0.183 0.421
Ge 0.310 0.674 0.144
Kr 0.241 0.560 0.746
Kr 0.253 0.017 0.800
Kr 0.762 0.296 0.859
Kr 0.738 0.758 0.884
Kr 0.744 0.916 0.669
O 0.279 0.970 0.979
O 0.293 0.147 0.325
O 0.743 0.726 0.431
O 0.397 0.716 0.240
O 0.919 0.125 0.138
O 0.447 0.077 0.161
O 0.693 0.519 0.584
O 0.278 0.800 0.569
O 0.795 0.077 0.286
O 0.226 0.579 0.958
O 0.558 0.691 0.088
O 0.672 0.373 0.224
O 0.264 0.437 0.965
O 0.632 0.062 0.443
O 0.144 0.169 0.476
O 0.195 0.195 0.639
O 0.465 0.069 0.994
O 0.187 0.473 0.151
O 0.396 0.231 0.629
O 0.109 0.688 0.559
O 0.079 0.049 0.988
O 0.532 0.377 0.411
O 0.090 0.491 0.377
O 0.068 0.791 0.122
O 0.892 0.745 0.282
O 0.212 0.810 0.407
O 0.831 0.413 0.574
Ca has 5 to 7 O at 2.19–2.74 Å (uncounted ones from 2.75); Ge has 4 O at 1.74–1.80 Å; O–O contacts of 1.21–1.35 Å.
By those neighbours, the Ca polyhedra share corners, edges and faces with one another and form sheets; no two Ge share an anion; no two Kr share an anion. All the bonds between cations and anions together form isolated groups and sheets.

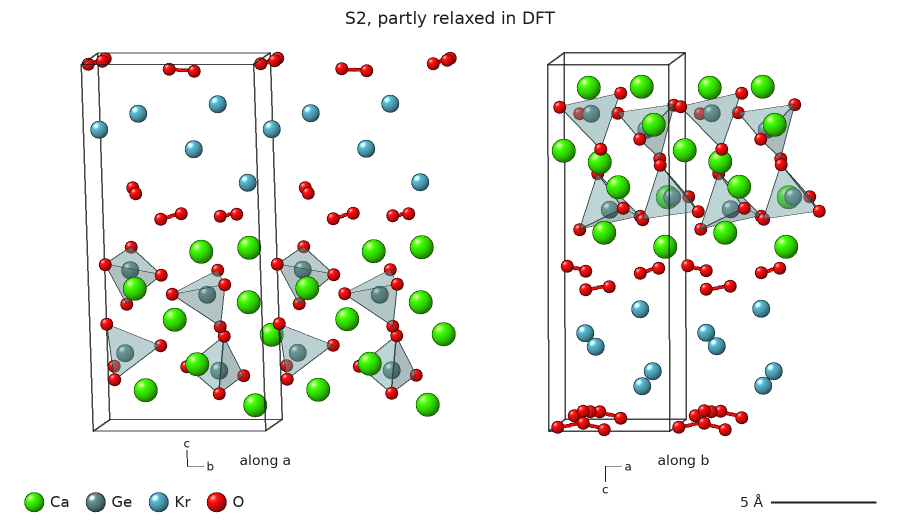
S2, partly relaxed in DFT, seen along a (left) and along b (right), with its conventional cell outlined. Polyhedra are drawn round Ge, and the bonds of Ca are left out.

Volume 18.61 Å³/atom. Energy +2.3 meV/atom above DFT's lowest, where the learned potential had +0.6 above its own lowest of these.
On the final k-mesh, 4×3×2, the largest force is 0.058 eV/Å.
The gap is 0.39 eV, and the smallest direct one 0.40 eV.
The valence top lies at k = (0.500, 0.000, 0.000) in the calculated cell's axes in the down spin, and is 96% O p. Its inverse masses along x, y and z are 0.15, 0.02 and 0.00 per electron mass.
The conduction bottom lies at k = (0.000, 0.000, 0.000) in the calculated cell's axes in the down spin, and is 97% O p. Its inverse masses along x, y and z are 0.03, 0.00 and 0.00 per electron mass.
The net moment's size is 8.00 μB for the 45 atoms, with O 0.00 to 0.91 in the atoms' spheres.
The relaxation and the bands in r²SCAN+rVV10 took 22501 s on 16 CPU cores (AMD EPYC).
The density of states per eV and atom, smeared by 0.1 eV, against the energy in eV from the valence top. An orbital's share counts only what lies in the atoms' spheres. Energies with no states are left out. Columns: total, O p, Ca d, Ge s, Ge p, Kr p, up, down.
-8.0: 0.16 0.12 0.00 0.00 0.00 0.00 0.00 0.16
-7.8: 0.11 0.08 0.00 0.00 0.00 0.00 0.00 0.11
-7.6: 0.03 0.02 0.00 0.00 0.00 0.00 0.00 0.03
-7.4: 0.11 0.08 0.00 0.00 0.00 0.00 0.00 0.11
-7.2: 0.25 0.15 0.00 0.03 0.00 0.00 0.05 0.20
-7.0: 0.52 0.23 0.01 0.13 0.00 0.00 0.22 0.30
-6.8: 0.38 0.21 0.00 0.06 0.00 0.00 0.11 0.27
-6.6: 0.37 0.23 0.00 0.04 0.00 0.00 0.17 0.20
-6.4: 0.24 0.17 0.00 0.01 0.00 0.00 0.10 0.13
-6.2: 0.01 0.01 0.00 0.00 0.00 0.00 0.00 0.00
-6.0: 0.07 0.05 0.00 0.00 0.00 0.00 0.04 0.03
-5.8: 0.15 0.10 0.00 0.00 0.00 0.01 0.07 0.08
-5.6: 0.08 0.03 0.00 0.00 0.00 0.03 0.01 0.07
-5.4: 0.23 0.03 0.00 0.00 0.00 0.13 0.11 0.12
-5.2: 0.39 0.02 0.00 0.00 0.00 0.26 0.18 0.21
-5.0: 0.45 0.03 0.00 0.00 0.00 0.30 0.23 0.22
-4.8: 0.67 0.06 0.00 0.00 0.01 0.43 0.32 0.34
-4.6: 0.88 0.20 0.01 0.00 0.05 0.39 0.42 0.45
-4.4: 1.11 0.29 0.01 0.00 0.07 0.44 0.56 0.54
-4.2: 1.00 0.30 0.01 0.00 0.08 0.36 0.49 0.51
-4.0: 0.65 0.27 0.01 0.00 0.07 0.13 0.32 0.34
-3.8: 0.45 0.26 0.01 0.00 0.06 0.01 0.25 0.21
-3.6: 0.34 0.20 0.01 0.00 0.04 0.00 0.19 0.15
-3.4: 0.08 0.05 0.00 0.00 0.01 0.00 0.04 0.04
-3.2: 0.05 0.04 0.00 0.00 0.00 0.00 0.05 0.00
-3.0: 0.42 0.29 0.01 0.00 0.00 0.00 0.31 0.11
-2.8: 0.71 0.47 0.01 0.00 0.01 0.00 0.38 0.33
-2.6: 0.70 0.46 0.02 0.00 0.01 0.00 0.32 0.39
-2.4: 0.80 0.54 0.02 0.00 0.01 0.00 0.46 0.35
-2.2: 0.82 0.55 0.02 0.00 0.01 0.00 0.46 0.36
-2.0: 0.98 0.68 0.02 0.00 0.01 0.00 0.56 0.41
-1.8: 0.92 0.63 0.03 0.00 0.00 0.00 0.47 0.45
-1.6: 0.96 0.67 0.03 0.00 0.00 0.00 0.48 0.48
-1.4: 0.81 0.58 0.02 0.00 0.00 0.00 0.42 0.39
-1.2: 0.71 0.52 0.01 0.00 0.00 0.00 0.41 0.30
-1.0: 0.42 0.30 0.01 0.00 0.00 0.00 0.22 0.20
-0.8: 0.23 0.17 0.00 0.00 0.00 0.00 0.12 0.11
-0.6: 0.10 0.07 0.00 0.00 0.00 0.00 0.08 0.01
-0.4: 0.04 0.03 0.00 0.00 0.00 0.00 0.04 0.00
-0.2: 0.02 0.02 0.00 0.00 0.00 0.00 0.00 0.02
0.0: 0.08 0.06 0.00 0.00 0.00 0.00 0.00 0.08
0.2: 0.02 0.02 0.00 0.00 0.00 0.00 0.00 0.02
0.4: 0.15 0.11 0.00 0.00 0.00 0.00 0.00 0.15
0.6: 0.15 0.12 0.00 0.00 0.00 0.00 0.00 0.15
0.8: 0.13 0.10 0.00 0.00 0.00 0.00 0.00 0.13
1.0: 0.11 0.08 0.00 0.00 0.00 0.00 0.00 0.11
1.2: 0.15 0.11 0.00 0.00 0.00 0.00 0.00 0.15
1.4: 0.18 0.13 0.00 0.00 0.00 0.00 0.00 0.18
1.6: 0.01 0.01 0.00 0.00 0.00 0.00 0.00 0.01
3.4: 0.01 0.00 0.00 0.00 0.00 0.00 0.00 0.00
3.6: 0.02 0.00 0.00 0.00 0.00 0.00 0.01 0.01
3.8: 0.04 0.01 0.00 0.00 0.00 0.00 0.03 0.02
4.0: 0.08 0.02 0.00 0.00 0.00 0.00 0.05 0.03
4.2: 0.08 0.01 0.01 0.00 0.00 0.00 0.03 0.04
4.4: 0.10 0.02 0.01 0.00 0.00 0.00 0.06 0.04
4.6: 0.10 0.02 0.01 0.00 0.00 0.00 0.04 0.06
4.8: 0.14 0.03 0.02 0.01 0.00 0.00 0.09 0.05
5.0: 0.18 0.03 0.03 0.01 0.00 0.00 0.09 0.09
5.2: 0.27 0.04 0.06 0.01 0.00 0.00 0.13 0.14
5.4: 0.36 0.04 0.09 0.02 0.00 0.00 0.18 0.17
5.6: 0.39 0.05 0.10 0.02 0.00 0.00 0.20 0.19
5.8: 0.43 0.05 0.11 0.02 0.00 0.00 0.23 0.20
6.0: 0.53 0.06 0.17 0.02 0.00 0.00 0.28 0.25
6.2: 0.64 0.07 0.23 0.02 0.01 0.00 0.33 0.31
6.4: 0.70 0.07 0.27 0.02 0.01 0.01 0.34 0.35
6.6: 0.72 0.06 0.30 0.01 0.01 0.01 0.36 0.35
6.8: 0.75 0.06 0.32 0.01 0.01 0.01 0.38 0.37
7.0: 0.68 0.06 0.28 0.01 0.01 0.01 0.35 0.34
7.2: 0.75 0.06 0.32 0.01 0.01 0.01 0.37 0.38
7.4: 0.69 0.05 0.31 0.00 0.01 0.01 0.34 0.35
7.6: 0.77 0.06 0.35 0.00 0.01 0.01 0.39 0.38

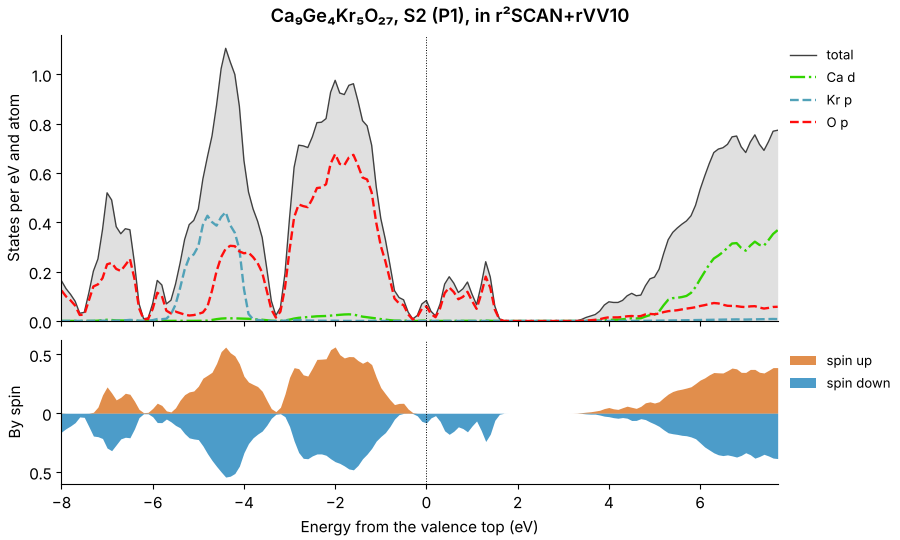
Density of states of S2, smeared by 0.1 eV. The gap on the k-mesh is 0.39 eV. The valence top has most weight on O p, and the conduction bottom on O p. No bands along a path were calculated for this cell of 45 atoms.

S3, an ordered state, has 45 atoms in the cell that was calculated.
Its relaxation, from the learned potential's structure, with the volume in Å³/atom, the pressure in GPa, the largest force in eV/Å and the energy in meV/atom above the last step's:
19.069 +0.22 0.453 +4.04
18.773 +0.48 0.462 +3.64
18.559 +0.06 0.175 +2.30
18.392 0.00 0.149 +2.26
18.426 +0.01 0.222 +1.86
18.588 -0.30 0.706 +2.12
18.567 -0.12 0.369 +1.64
18.480 -0.22 0.763 +1.25
18.240 -0.05 0.451 +1.02
18.215 -0.05 0.532 +0.75
18.278 +0.05 0.459 +0.75
18.254 -0.05 0.309 +0.54
18.236 +0.02 0.115 +0.47
18.218 -0.02 0.199 +0.40
18.192 -0.09 0.395 +0.36
18.166 -0.04 0.236 +0.32
18.167 0.00 0.080 +0.28
18.183 -0.01 0.405 +0.26
18.256 -0.05 0.102 +0.24
18.231 -0.06 0.054 +0.19
18.168 -0.04 0.248 +0.14
18.123 -0.01 0.303 +0.09
18.111 +0.02 0.082 +0.05
18.167 -0.09 0.343 +0.04
18.179 0.00 0.090 +0.01
18.257 -0.09 0.489 +0.07
18.212 -0.07 0.020 0.00
Relaxed:
P1; a 5.786, b 8.289, c 17.625, α 78.4, β 81.8, γ 88.6
Ca 0.752 0.003 0.752
Ca 0.573 0.782 0.598
Ca 0.230 0.137 0.647
Ca 0.687 0.155 0.481
Ca 0.423 0.343 0.811
Ca 0.993 0.563 0.703
Ca 0.133 0.480 0.511
Ca 0.799 0.662 0.904
Ca 0.322 0.963 0.928
Ge 0.313 0.784 0.783
Ge 0.666 0.348 0.611
Ge 0.097 0.872 0.562
Ge 0.900 0.249 0.845
Kr 0.293 0.470 0.995
Kr 0.255 0.040 0.107
Kr 0.743 0.764 0.216
Kr 0.735 0.347 0.127
Kr 0.202 0.978 0.325
O 0.789 0.871 0.019
O 0.956 0.863 0.661
O 0.452 0.335 0.550
O 0.023 0.254 0.746
O 0.512 0.798 0.850
O 0.047 0.851 0.828
O 0.701 0.196 0.333
O 0.172 0.414 0.227
O 0.443 0.916 0.699
O 0.879 0.443 0.415
O 0.649 0.123 0.868
O 0.303 0.590 0.761
O 0.040 0.332 0.407
O 0.344 0.003 0.539
O 0.870 0.912 0.505
O 0.470 0.625 0.402
O 0.985 0.788 0.001
O 0.127 0.202 0.901
O 0.604 0.718 0.419
O 0.596 0.328 0.329
O 0.598 0.795 0.007
O 0.231 0.674 0.572
O 0.777 0.544 0.606
O 0.785 0.454 0.839
O 0.538 0.245 0.703
O 0.911 0.241 0.574
O 0.238 0.536 0.245
Ca has 5 to 7 O at 2.20–2.65 Å (uncounted ones from 2.75); Ge has 4 O at 1.74–1.80 Å; O–O contacts of 1.21–1.35 Å.
By those neighbours, the Ca polyhedra share corners, edges and faces with one another and form sheets; no two Ge share an anion; no two Kr share an anion. All the bonds between cations and anions together form isolated groups and sheets.

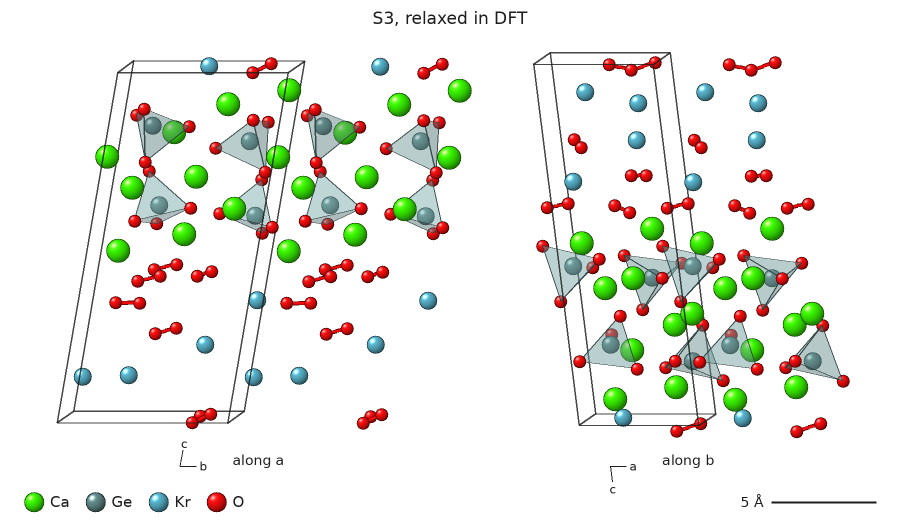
S3, relaxed in DFT, seen along a (left) and along b (right), with its conventional cell outlined. Polyhedra are drawn round Ge, and the bonds of Ca are left out.

Volume 18.21 Å³/atom. Energy +0.3 meV/atom above DFT's lowest, where the learned potential had +0.6 above its own lowest of these.
On the final k-mesh, 4×3×2, the largest force is 0.021 eV/Å.
The gap is 0.74 eV, and the smallest direct one 0.77 eV.
The valence top lies at k = (0.500, 0.333, 0.000) in the calculated cell's axes in the down spin, and is 96% O p. Its inverse masses along x, y and z are 0.13, 0.01 and 0.00 per electron mass.
The conduction bottom lies at k = (0.000, 0.000, 0.000) in the calculated cell's axes in the down spin, and is 96% O p. Its inverse masses along x, y and z are 0.07, 0.01 and 0.00 per electron mass.
The net moment's size is 8.00 μB for the 45 atoms, with O 0.00 to 0.88 in the atoms' spheres.
The relaxation and the bands in r²SCAN+rVV10 took 31923 s on 16 CPU cores (AMD EPYC).
The density of states per eV and atom, smeared by 0.1 eV, against the energy in eV from the valence top. An orbital's share counts only what lies in the atoms' spheres. Energies with no states are left out. Columns: total, O s, O p, Ca d, Ge s, Ge p, Kr p, up, down.
-8.0: 0.14 0.01 0.11 0.00 0.00 0.00 0.00 0.05 0.09
-7.8: 0.13 0.01 0.10 0.00 0.00 0.00 0.00 0.00 0.13
-7.6: 0.14 0.01 0.11 0.00 0.00 0.00 0.00 0.00 0.14
-7.4: 0.08 0.01 0.06 0.00 0.00 0.00 0.00 0.00 0.08
-7.2: 0.07 0.00 0.04 0.00 0.01 0.00 0.00 0.04 0.03
-7.0: 0.52 0.04 0.26 0.00 0.11 0.00 0.00 0.27 0.25
-6.8: 0.57 0.04 0.32 0.00 0.09 0.00 0.00 0.24 0.34
-6.6: 0.37 0.02 0.21 0.00 0.05 0.00 0.00 0.11 0.27
-6.4: 0.20 0.00 0.14 0.00 0.01 0.00 0.00 0.04 0.16
-6.2: 0.25 0.00 0.19 0.00 0.00 0.00 0.00 0.07 0.18
-6.0: 0.12 0.00 0.09 0.00 0.00 0.00 0.00 0.00 0.11
-5.8: 0.01 0.00 0.01 0.00 0.00 0.00 0.00 0.00 0.01
-5.6: 0.10 0.00 0.00 0.00 0.00 0.00 0.07 0.06 0.05
-5.4: 0.37 0.00 0.04 0.00 0.00 0.00 0.23 0.16 0.21
-5.2: 0.29 0.00 0.05 0.00 0.00 0.00 0.16 0.11 0.18
-5.0: 0.34 0.00 0.04 0.00 0.00 0.00 0.20 0.15 0.20
-4.8: 0.30 0.00 0.05 0.00 0.00 0.00 0.17 0.13 0.18
-4.6: 0.52 0.00 0.12 0.00 0.00 0.03 0.22 0.27 0.25
-4.4: 0.91 0.01 0.24 0.01 0.00 0.06 0.35 0.46 0.45
-4.2: 1.10 0.01 0.31 0.01 0.00 0.08 0.41 0.56 0.54
-4.0: 1.08 0.01 0.28 0.01 0.00 0.07 0.45 0.53 0.55
-3.8: 0.71 0.01 0.27 0.01 0.00 0.07 0.18 0.35 0.36
-3.6: 0.43 0.01 0.24 0.01 0.00 0.05 0.02 0.24 0.19
-3.4: 0.16 0.00 0.09 0.00 0.00 0.02 0.00 0.09 0.07
-3.2: 0.01 0.00 0.00 0.00 0.00 0.00 0.00 0.00 0.00
-3.0: 0.12 0.00 0.08 0.00 0.00 0.00 0.00 0.09 0.04
-2.8: 0.51 0.00 0.32 0.01 0.00 0.00 0.00 0.28 0.23
-2.6: 0.71 0.00 0.46 0.02 0.00 0.01 0.01 0.34 0.37
-2.4: 0.81 0.00 0.54 0.02 0.00 0.01 0.00 0.41 0.40
-2.2: 0.88 0.00 0.60 0.02 0.00 0.01 0.00 0.51 0.37
-2.0: 1.02 0.00 0.71 0.02 0.00 0.01 0.00 0.62 0.41
-1.8: 1.02 0.00 0.72 0.03 0.00 0.01 0.00 0.59 0.43
-1.6: 0.99 0.00 0.69 0.03 0.00 0.00 0.00 0.51 0.48
-1.4: 0.89 0.00 0.64 0.02 0.00 0.00 0.00 0.47 0.43
-1.2: 0.73 0.00 0.52 0.01 0.00 0.00 0.00 0.39 0.34
-1.0: 0.50 0.00 0.37 0.01 0.00 0.00 0.00 0.28 0.22
-0.8: 0.33 0.00 0.24 0.00 0.00 0.00 0.00 0.19 0.14
-0.6: 0.13 0.00 0.10 0.00 0.00 0.00 0.00 0.10 0.03
-0.2: 0.02 0.00 0.01 0.00 0.00 0.00 0.00 0.00 0.02
0.0: 0.08 0.00 0.06 0.00 0.00 0.00 0.00 0.00 0.08
0.2: 0.01 0.00 0.01 0.00 0.00 0.00 0.00 0.00 0.01
0.6: 0.03 0.00 0.02 0.00 0.00 0.00 0.00 0.00 0.03
0.8: 0.14 0.00 0.11 0.00 0.00 0.00 0.00 0.00 0.14
1.0: 0.24 0.00 0.18 0.00 0.00 0.00 0.00 0.00 0.24
1.2: 0.15 0.00 0.12 0.00 0.00 0.00 0.00 0.00 0.15
1.4: 0.23 0.00 0.17 0.00 0.00 0.00 0.00 0.00 0.23
1.6: 0.10 0.00 0.08 0.00 0.00 0.00 0.00 0.00 0.10
3.6: 0.01 0.00 0.00 0.00 0.00 0.00 0.00 0.00 0.00
3.8: 0.01 0.00 0.00 0.00 0.00 0.00 0.00 0.01 0.01
4.0: 0.03 0.00 0.00 0.00 0.00 0.00 0.00 0.02 0.01
4.2: 0.06 0.01 0.01 0.00 0.00 0.00 0.00 0.04 0.02
4.4: 0.10 0.01 0.02 0.01 0.00 0.00 0.00 0.06 0.04
4.6: 0.10 0.01 0.02 0.01 0.00 0.00 0.00 0.05 0.04
4.8: 0.15 0.01 0.03 0.02 0.01 0.00 0.00 0.06 0.08
5.0: 0.15 0.01 0.03 0.02 0.01 0.00 0.00 0.08 0.08
5.2: 0.20 0.01 0.03 0.04 0.01 0.00 0.00 0.10 0.10
5.4: 0.34 0.01 0.04 0.09 0.02 0.00 0.00 0.18 0.16
5.6: 0.44 0.02 0.05 0.11 0.02 0.00 0.00 0.23 0.21
5.8: 0.42 0.01 0.05 0.11 0.02 0.00 0.00 0.21 0.21
6.0: 0.45 0.01 0.05 0.14 0.01 0.00 0.00 0.24 0.21
6.2: 0.61 0.02 0.07 0.23 0.02 0.01 0.00 0.32 0.29
6.4: 0.69 0.02 0.07 0.27 0.02 0.01 0.00 0.35 0.34
6.6: 0.67 0.02 0.06 0.26 0.01 0.01 0.01 0.32 0.34
6.8: 0.72 0.01 0.06 0.31 0.01 0.01 0.01 0.36 0.37
7.0: 0.69 0.01 0.05 0.29 0.01 0.01 0.01 0.35 0.34
7.2: 0.75 0.02 0.06 0.34 0.01 0.01 0.01 0.39 0.36
7.4: 0.73 0.01 0.05 0.34 0.01 0.01 0.01 0.36 0.37
7.6: 0.70 0.01 0.05 0.33 0.00 0.01 0.01 0.35 0.35
7.8: 0.77 0.01 0.06 0.40 0.01 0.01 0.01 0.39 0.38

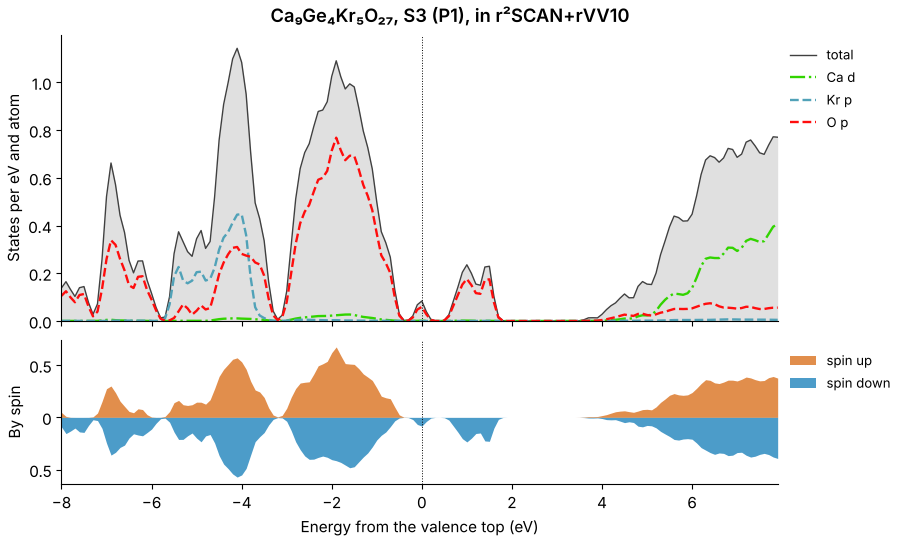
Density of states of S3, smeared by 0.1 eV. The gap on the k-mesh is 0.74 eV. The valence top has most weight on O p, and the conduction bottom on O p. No bands along a path were calculated for this cell of 45 atoms.

S36, an ordered state, has 45 atoms in the cell that was calculated.
Its relaxation, from the learned potential's structure, with the volume in Å³/atom, the pressure in GPa, the largest force in eV/Å and the energy in meV/atom above the last step's:
19.485 +0.22 0.445 +6.44
19.183 +0.47 0.456 +6.05
18.938 +0.09 0.142 +5.12
18.985 -0.15 0.395 +4.95
18.966 -0.01 0.242 +4.83
18.992 0.00 0.167 +4.64
18.926 -0.01 0.187 +4.53
18.847 -0.06 0.312 +4.36
18.711 -0.11 0.906 +4.20
18.692 -0.09 0.422 +3.86
18.703 -0.07 0.423 +3.57
18.694 +0.17 1.044 +3.67
18.609 -0.04 0.354 +3.27
18.565 +0.07 0.567 +3.29
18.541 0.00 0.252 +3.00
18.491 -0.10 0.484 +2.96
18.491 -0.06 0.216 +2.80
18.551 -0.08 0.514 +2.77
18.600 -0.04 0.345 +2.69
18.596 -0.09 0.487 +2.56
18.463 -0.04 1.038 +2.43
18.308 +0.03 0.618 +2.11
18.227 0.00 0.472 +1.86
18.159 +0.09 0.410 +1.53
18.125 -0.03 0.506 +1.34
18.230 -0.10 0.378 +1.54
18.365 -0.20 0.808 +1.35
18.234 0.00 0.276 +0.96
18.234 0.00 0.276 +1.20
17.949 +0.31 0.275 +1.47
18.119 -0.01 0.651 +1.42
18.099 +0.04 0.513 +1.05
18.180 -0.02 0.301 +0.89
18.152 +0.03 0.400 +0.99
18.120 +0.05 0.125 +0.78
18.130 -0.06 0.560 +0.90
18.128 0.00 0.183 +0.63
18.067 -0.02 0.357 +0.55
18.022 -0.01 0.345 +0.46
17.963 +0.08 0.752 +0.47
17.891 +0.01 0.314 +0.37
17.800 +0.05 0.139 +0.23
17.827 +0.01 0.112 +0.13
17.907 -0.04 0.112 +0.09
17.867 -0.02 0.259 +0.05
17.749 +0.09 0.203 +0.09
17.867 0.00 0.258 +0.05
17.598 +0.31 0.258 +0.35
17.912 -0.07 0.076 +0.09
17.903 -0.05 0.300 +0.11
17.881 +0.02 0.244 +0.04
17.929 -0.03 0.226 +0.02
17.942 -0.06 0.021 0.00
Relaxed:
P1; a 5.795, b 8.297, c 17.116, α 100.5, β 93.1, γ 91.7
Ca 0.508 0.976 0.243
Ca 0.778 0.753 0.400
Ca 0.090 0.111 0.350
Ca 0.745 0.121 0.519
Ca 0.800 0.319 0.184
Ca 0.294 0.539 0.293
Ca 0.266 0.453 0.491
Ca 0.371 0.642 0.089
Ca 0.826 0.947 0.063
Ge 0.928 0.761 0.211
Ge 0.672 0.319 0.387
Ge 0.279 0.844 0.437
Ge 0.301 0.228 0.149
Kr 0.824 0.456 0.002
Kr 0.801 0.016 0.872
Kr 0.254 0.717 0.777
Kr 0.303 0.332 0.884
Kr 0.424 0.082 0.687
O 0.306 0.860 0.972
O 0.362 0.837 0.337
O 0.927 0.305 0.447
O 0.234 0.231 0.249
O 0.691 0.778 0.143
O 0.172 0.825 0.167
O 0.995 0.307 0.625
O 0.803 0.393 0.790
O 0.850 0.890 0.297
O 0.615 0.514 0.587
O 0.538 0.103 0.126
O 0.947 0.566 0.234
O 0.550 0.367 0.592
O 0.046 0.974 0.460
O 0.538 0.881 0.495
O 0.972 0.781 0.601
O 0.122 0.774 0.991
O 0.040 0.182 0.092
O 0.904 0.913 0.631
O 0.037 0.451 0.618
O 0.505 0.782 0.983
O 0.136 0.646 0.427
O 0.568 0.515 0.390
O 0.421 0.432 0.155
O 0.742 0.217 0.293
O 0.452 0.215 0.429
O 0.733 0.518 0.772
Ca has 5 to 7 O at 2.19–2.67 Å (uncounted ones from 2.75); Ge has 4 O at 1.74–1.80 Å; O–O contacts of 1.21–1.35 Å.
By those neighbours, the Ca polyhedra share corners and edges with one another and form sheets; no two Ge share an anion; no two Kr share an anion. All the bonds between cations and anions together form isolated groups and sheets.

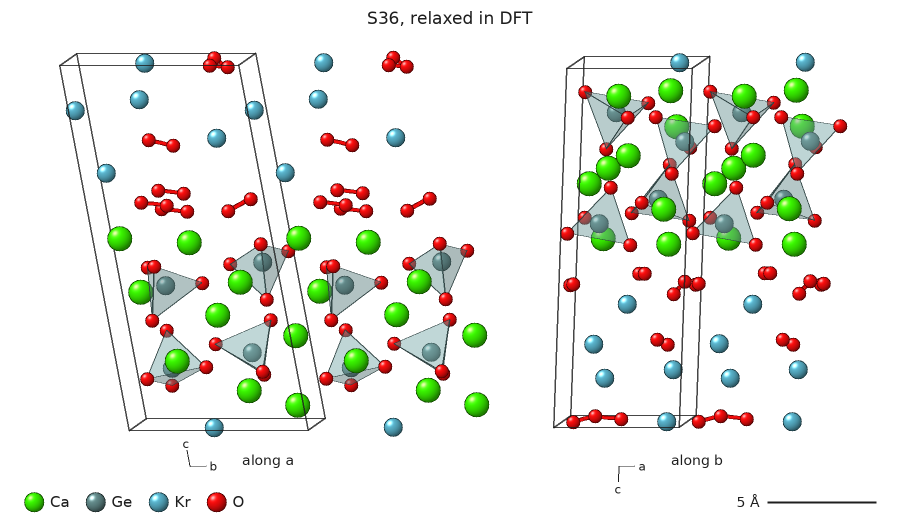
S36, relaxed in DFT, seen along a (left) and along b (right), with its conventional cell outlined. Polyhedra are drawn round Ge, and the bonds of Ca are left out.

Volume 17.94 Å³/atom. Energy +0.1 meV/atom above DFT's lowest, where the learned potential had +1.7 above its own lowest of these.
On the final k-mesh, 4×3×2, the largest force is 0.020 eV/Å.
The gap is 0.57 eV, and direct to within 0.005 eV.
The valence top lies at k = (0.000, 0.333, 0.500) in the calculated cell's axes in the down spin, and is 96% O p. Its inverse masses along x, y and z are 0.03, 0.02 and 0.00 per electron mass.
The conduction bottom lies at k = (0.000, 0.000, 0.000) in the calculated cell's axes in the down spin, and is 96% O p. Its inverse masses along x, y and z are 0.07, 0.00 and 0.00 per electron mass.
The net moment's size is 8.00 μB for the 45 atoms, with O 0.00 to 0.89 in the atoms' spheres.
Its band structure and density of states come from a separate run, which settled in another spin state with a net moment of 6.00 μB.
The relaxation and the bands in r²SCAN+rVV10 took 3436 s on 60 CPU cores (AMD EPYC), not counting earlier runs of it.
The bands nearest the valence top, in eV from it, for the up spin:
Γ: -1.36 -1.32 -1.22 -1.16 -1.12 -0.92 -0.81 -0.65 0.69 3.60 4.08 4.57 5.03 5.22 5.28 5.39
X: -1.36 -1.31 -1.24 -1.23 -1.21 -1.11 -0.98 -0.63 0.70 4.58 4.86 5.08 5.11 5.19 5.39 5.47
Y: -1.36 -1.32 -1.22 -1.16 -1.12 -0.92 -0.81 -0.65 0.69 3.62 4.08 4.42 5.18 5.23 5.31 5.47
Z: -1.33 -1.29 -1.28 -1.24 -1.22 -0.90 -0.84 -0.66 0.69 3.96 4.29 4.54 4.85 5.19 5.36 5.39
R_2: -1.35 -1.32 -1.27 -1.22 -1.17 -1.07 -0.98 -0.63 0.70 4.72 4.77 5.17 5.24 5.31 5.50 5.56
T_2: -1.33 -1.29 -1.28 -1.24 -1.22 -0.90 -0.84 -0.66 0.69 3.96 4.28 4.62 4.88 4.96 5.36 5.49
U_2: -1.35 -1.32 -1.27 -1.22 -1.18 -1.07 -0.98 -0.63 0.70 4.72 4.76 5.16 5.24 5.31 5.49 5.57
V_2: -1.36 -1.31 -1.24 -1.23 -1.21 -1.12 -0.98 -0.63 0.70 4.59 4.85 5.09 5.10 5.19 5.39 5.44
0.2 of the way from Γ to X: -1.35 -1.32 -1.22 -1.17 -1.12 -0.95 -0.83 -0.65 0.69 3.68 4.12 4.62 5.07 5.23 5.28 5.41
0.4 of the way from Γ to X: -1.34 -1.31 -1.23 -1.19 -1.13 -1.01 -0.88 -0.65 0.69 3.92 4.24 4.76 5.14 5.22 5.32 5.43
0.6 of the way from Γ to X: -1.34 -1.28 -1.25 -1.21 -1.16 -1.08 -0.94 -0.64 0.70 4.24 4.42 4.94 5.18 5.19 5.38 5.43
0.8 of the way from Γ to X: -1.35 -1.30 -1.25 -1.22 -1.20 -1.11 -0.97 -0.63 0.70 4.51 4.65 5.08 5.15 5.20 5.37 5.51
0.2 of the way from Y to Γ: -1.36 -1.32 -1.22 -1.16 -1.12 -0.92 -0.81 -0.65 0.69 3.62 4.08 4.43 5.17 5.23 5.31 5.44
0.4 of the way from Y to Γ: -1.36 -1.32 -1.22 -1.16 -1.12 -0.92 -0.81 -0.65 0.69 3.61 4.08 4.46 5.14 5.23 5.30 5.41
0.6 of the way from Y to Γ: -1.36 -1.32 -1.22 -1.16 -1.12 -0.92 -0.81 -0.65 0.69 3.61 4.08 4.51 5.10 5.22 5.29 5.39
0.8 of the way from Y to Γ: -1.36 -1.32 -1.22 -1.16 -1.12 -0.92 -0.81 -0.65 0.69 3.60 4.08 4.55 5.05 5.22 5.28 5.39
0.2 of the way from Γ to Z: -1.36 -1.32 -1.22 -1.17 -1.13 -0.92 -0.81 -0.66 0.69 3.63 4.07 4.59 5.04 5.21 5.27 5.39
0.4 of the way from Γ to Z: -1.36 -1.33 -1.23 -1.20 -1.15 -0.92 -0.82 -0.66 0.69 3.73 4.07 4.63 5.06 5.13 5.29 5.39
0.6 of the way from Γ to Z: -1.34 -1.34 -1.25 -1.22 -1.18 -0.91 -0.83 -0.66 0.69 3.86 4.09 4.68 4.97 5.12 5.31 5.41
0.8 of the way from Γ to Z: -1.34 -1.31 -1.27 -1.23 -1.21 -0.90 -0.84 -0.66 0.69 3.94 4.18 4.64 4.86 5.17 5.34 5.41
0.2 of the way from R_2 to Γ: -1.34 -1.30 -1.28 -1.22 -1.15 -1.08 -0.97 -0.63 0.69 4.60 4.71 5.07 5.25 5.33 5.48 5.52
0.4 of the way from R_2 to Γ: -1.34 -1.33 -1.27 -1.22 -1.12 -1.07 -0.94 -0.64 0.69 4.35 4.48 4.95 5.15 5.26 5.45 5.52
0.6 of the way from R_2 to Γ: -1.34 -1.31 -1.28 -1.21 -1.11 -1.00 -0.90 -0.65 0.69 4.00 4.26 4.79 5.08 5.24 5.34 5.44
0.8 of the way from R_2 to Γ: -1.35 -1.33 -1.23 -1.19 -1.12 -0.94 -0.84 -0.65 0.69 3.71 4.12 4.63 5.07 5.22 5.28 5.40
0.2 of the way from Γ to T_2: -1.36 -1.32 -1.22 -1.17 -1.13 -0.92 -0.81 -0.66 0.69 3.63 4.07 4.59 5.03 5.21 5.28 5.40
0.4 of the way from Γ to T_2: -1.36 -1.33 -1.23 -1.20 -1.15 -0.92 -0.82 -0.66 0.69 3.73 4.07 4.64 5.03 5.12 5.31 5.41
0.6 of the way from Γ to T_2: -1.34 -1.34 -1.25 -1.22 -1.18 -0.91 -0.83 -0.66 0.69 3.86 4.10 4.70 4.97 5.02 5.35 5.42
0.8 of the way from Γ to T_2: -1.34 -1.31 -1.27 -1.23 -1.21 -0.90 -0.84 -0.66 0.69 3.94 4.19 4.70 4.86 4.99 5.36 5.47
0.2 of the way from U_2 to Γ: -1.34 -1.30 -1.28 -1.22 -1.16 -1.08 -0.97 -0.63 0.70 4.60 4.71 5.05 5.25 5.35 5.47 5.56
0.4 of the way from U_2 to Γ: -1.34 -1.33 -1.27 -1.22 -1.12 -1.07 -0.94 -0.64 0.69 4.35 4.48 4.93 5.19 5.29 5.42 5.51
0.6 of the way from U_2 to Γ: -1.34 -1.31 -1.28 -1.21 -1.11 -1.00 -0.90 -0.65 0.69 4.00 4.25 4.80 5.12 5.27 5.28 5.44
0.8 of the way from U_2 to Γ: -1.35 -1.33 -1.23 -1.19 -1.12 -0.94 -0.84 -0.65 0.69 3.71 4.12 4.64 5.07 5.22 5.27 5.40
0.2 of the way from Γ to V_2: -1.35 -1.32 -1.22 -1.17 -1.12 -0.95 -0.83 -0.65 0.69 3.68 4.12 4.61 5.08 5.22 5.28 5.42
0.4 of the way from Γ to V_2: -1.34 -1.31 -1.23 -1.19 -1.13 -1.01 -0.88 -0.65 0.69 3.92 4.25 4.72 5.17 5.21 5.33 5.43
0.6 of the way from Γ to V_2: -1.34 -1.28 -1.25 -1.21 -1.16 -1.08 -0.94 -0.64 0.70 4.25 4.42 4.89 5.17 5.22 5.40 5.43
0.8 of the way from Γ to V_2: -1.35 -1.30 -1.25 -1.22 -1.20 -1.11 -0.97 -0.63 0.70 4.52 4.65 5.05 5.14 5.20 5.36 5.51
The bands nearest the valence top, in eV from it, for the down spin:
Γ: -1.41 -1.38 -1.31 -1.18 -1.12 -0.93 -0.81 -0.01 0.56 0.70 0.91 1.10 1.16 1.23 1.43 3.62
X: -1.48 -1.36 -1.29 -1.26 -1.23 -1.14 -0.98 -0.02 0.59 0.67 0.90 1.07 1.12 1.25 1.42 4.74
Y: -1.41 -1.38 -1.31 -1.18 -1.11 -0.93 -0.81 -0.01 0.56 0.70 0.91 1.10 1.16 1.23 1.43 3.65
Z: -1.46 -1.35 -1.29 -1.27 -1.24 -0.90 -0.86 0.00 0.56 0.70 0.94 1.06 1.15 1.22 1.43 4.16
R_2: -1.44 -1.37 -1.32 -1.26 -1.21 -1.07 -0.98 0.00 0.59 0.67 0.95 1.05 1.11 1.22 1.41 4.78
T_2: -1.46 -1.35 -1.29 -1.27 -1.24 -0.90 -0.86 0.00 0.56 0.70 0.94 1.06 1.15 1.22 1.43 4.15
U_2: -1.44 -1.37 -1.32 -1.26 -1.21 -1.07 -0.98 0.00 0.59 0.67 0.95 1.05 1.11 1.22 1.41 4.78
V_2: -1.48 -1.36 -1.29 -1.26 -1.23 -1.14 -0.98 -0.02 0.59 0.67 0.90 1.07 1.12 1.25 1.42 4.75
0.2 of the way from Γ to X: -1.40 -1.38 -1.31 -1.19 -1.12 -0.95 -0.84 -0.01 0.56 0.69 0.91 1.10 1.15 1.23 1.42 3.71
0.4 of the way from Γ to X: -1.43 -1.35 -1.32 -1.21 -1.14 -1.01 -0.89 -0.01 0.57 0.69 0.91 1.10 1.14 1.23 1.42 3.94
0.6 of the way from Γ to X: -1.46 -1.33 -1.30 -1.24 -1.17 -1.09 -0.94 -0.02 0.58 0.68 0.90 1.09 1.13 1.24 1.42 4.26
0.8 of the way from Γ to X: -1.48 -1.35 -1.29 -1.26 -1.21 -1.13 -0.97 -0.02 0.59 0.67 0.90 1.08 1.13 1.25 1.42 4.58
0.2 of the way from Y to Γ: -1.41 -1.38 -1.31 -1.18 -1.11 -0.93 -0.81 -0.01 0.56 0.70 0.91 1.10 1.16 1.23 1.43 3.65
0.4 of the way from Y to Γ: -1.41 -1.38 -1.31 -1.18 -1.12 -0.93 -0.81 -0.01 0.56 0.70 0.91 1.10 1.16 1.23 1.43 3.64
0.6 of the way from Y to Γ: -1.41 -1.38 -1.31 -1.18 -1.12 -0.93 -0.81 -0.01 0.56 0.70 0.91 1.10 1.16 1.23 1.43 3.63
0.8 of the way from Y to Γ: -1.41 -1.38 -1.31 -1.18 -1.12 -0.93 -0.81 -0.01 0.56 0.70 0.91 1.10 1.16 1.23 1.43 3.62
0.2 of the way from Γ to Z: -1.42 -1.38 -1.31 -1.19 -1.13 -0.93 -0.82 -0.01 0.56 0.70 0.91 1.10 1.16 1.22 1.43 3.66
0.4 of the way from Γ to Z: -1.42 -1.38 -1.33 -1.21 -1.16 -0.92 -0.83 0.00 0.56 0.70 0.92 1.09 1.15 1.22 1.43 3.76
0.6 of the way from Γ to Z: -1.46 -1.37 -1.33 -1.24 -1.19 -0.91 -0.84 0.00 0.56 0.70 0.93 1.08 1.15 1.22 1.43 3.92
0.8 of the way from Γ to Z: -1.47 -1.35 -1.31 -1.26 -1.22 -0.90 -0.85 0.00 0.56 0.70 0.94 1.06 1.15 1.22 1.43 4.08
0.2 of the way from R_2 to Γ: -1.45 -1.35 -1.33 -1.26 -1.18 -1.08 -0.98 0.00 0.59 0.67 0.94 1.06 1.11 1.23 1.41 4.70
0.4 of the way from R_2 to Γ: -1.43 -1.37 -1.33 -1.26 -1.13 -1.08 -0.95 -0.01 0.58 0.68 0.92 1.07 1.11 1.24 1.42 4.42
0.6 of the way from R_2 to Γ: -1.44 -1.34 -1.31 -1.29 -1.12 -1.00 -0.90 -0.01 0.57 0.69 0.91 1.09 1.13 1.24 1.42 4.04
0.8 of the way from R_2 to Γ: -1.41 -1.36 -1.32 -1.21 -1.12 -0.95 -0.84 -0.01 0.56 0.69 0.91 1.10 1.15 1.23 1.42 3.74
0.2 of the way from Γ to T_2: -1.42 -1.38 -1.31 -1.19 -1.13 -0.93 -0.82 -0.01 0.56 0.70 0.91 1.10 1.16 1.22 1.43 3.66
0.4 of the way from Γ to T_2: -1.42 -1.38 -1.33 -1.21 -1.16 -0.92 -0.83 0.00 0.56 0.70 0.92 1.09 1.15 1.22 1.43 3.76
0.6 of the way from Γ to T_2: -1.46 -1.37 -1.33 -1.24 -1.19 -0.91 -0.84 0.00 0.56 0.70 0.93 1.07 1.15 1.22 1.43 3.92
0.8 of the way from Γ to T_2: -1.47 -1.35 -1.31 -1.26 -1.22 -0.90 -0.85 0.00 0.56 0.70 0.94 1.06 1.15 1.22 1.43 4.07
0.2 of the way from U_2 to Γ: -1.45 -1.35 -1.33 -1.26 -1.18 -1.08 -0.98 0.00 0.59 0.67 0.94 1.06 1.11 1.23 1.41 4.71
0.4 of the way from U_2 to Γ: -1.43 -1.37 -1.33 -1.26 -1.13 -1.08 -0.95 -0.01 0.58 0.68 0.92 1.07 1.11 1.24 1.42 4.41
0.6 of the way from U_2 to Γ: -1.44 -1.34 -1.31 -1.29 -1.12 -1.00 -0.90 -0.01 0.57 0.69 0.91 1.09 1.13 1.24 1.42 4.04
0.8 of the way from U_2 to Γ: -1.41 -1.36 -1.32 -1.21 -1.12 -0.95 -0.84 -0.01 0.56 0.69 0.91 1.10 1.15 1.23 1.42 3.73
0.2 of the way from Γ to V_2: -1.40 -1.38 -1.31 -1.19 -1.12 -0.95 -0.84 -0.01 0.56 0.69 0.91 1.10 1.15 1.23 1.42 3.71
0.4 of the way from Γ to V_2: -1.43 -1.35 -1.32 -1.21 -1.14 -1.01 -0.89 -0.01 0.57 0.69 0.91 1.10 1.14 1.23 1.42 3.94
0.6 of the way from Γ to V_2: -1.46 -1.33 -1.30 -1.24 -1.17 -1.09 -0.94 -0.02 0.58 0.68 0.90 1.09 1.13 1.24 1.42 4.27
0.8 of the way from Γ to V_2: -1.48 -1.35 -1.29 -1.26 -1.21 -1.13 -0.97 -0.02 0.59 0.67 0.90 1.08 1.13 1.25 1.42 4.59
The density of states per eV and atom, smeared by 0.1 eV, against the energy in eV from the valence top. An orbital's share counts only what lies in the atoms' spheres. Energies with no states are left out. Columns: total, O p, Ca d, Ge s, Ge p, Kr p, up, down.
-8.0: 0.29 0.22 0.00 0.00 0.00 0.00 0.14 0.16
-7.8: 0.04 0.03 0.00 0.00 0.00 0.00 0.03 0.01
-7.6: 0.04 0.03 0.00 0.00 0.00 0.00 0.02 0.02
-7.4: 0.21 0.16 0.00 0.00 0.00 0.00 0.12 0.09
-7.2: 0.36 0.19 0.00 0.07 0.00 0.00 0.20 0.16
-7.0: 0.63 0.32 0.00 0.13 0.00 0.00 0.22 0.41
-6.8: 0.42 0.25 0.00 0.06 0.00 0.00 0.19 0.23
-6.6: 0.26 0.17 0.00 0.02 0.00 0.00 0.06 0.20
-6.4: 0.16 0.12 0.00 0.00 0.00 0.00 0.07 0.09
-6.2: 0.04 0.03 0.00 0.00 0.00 0.00 0.02 0.02
-6.0: 0.09 0.05 0.00 0.00 0.00 0.01 0.01 0.08
-5.8: 0.24 0.03 0.00 0.00 0.00 0.14 0.10 0.14
-5.6: 0.22 0.01 0.00 0.00 0.00 0.15 0.11 0.11
-5.4: 0.26 0.04 0.00 0.00 0.00 0.15 0.11 0.15
-5.2: 0.39 0.07 0.00 0.00 0.00 0.21 0.15 0.23
-5.0: 0.44 0.05 0.00 0.00 0.00 0.27 0.19 0.24
-4.8: 0.52 0.08 0.00 0.00 0.02 0.29 0.26 0.27
-4.6: 0.78 0.22 0.01 0.00 0.06 0.29 0.40 0.38
-4.4: 1.01 0.29 0.01 0.00 0.07 0.38 0.52 0.50
-4.2: 1.09 0.31 0.01 0.00 0.08 0.42 0.53 0.56
-4.0: 0.71 0.29 0.01 0.00 0.07 0.16 0.35 0.36
-3.8: 0.46 0.26 0.01 0.00 0.06 0.01 0.26 0.21
-3.6: 0.23 0.13 0.00 0.00 0.03 0.00 0.12 0.10
-3.4: 0.01 0.01 0.00 0.00 0.00 0.00 0.01 0.01
-3.2: 0.06 0.04 0.00 0.00 0.00 0.00 0.05 0.01
-3.0: 0.41 0.26 0.01 0.00 0.00 0.00 0.23 0.18
-2.8: 0.67 0.43 0.01 0.00 0.01 0.01 0.32 0.36
-2.6: 0.71 0.46 0.02 0.00 0.01 0.00 0.32 0.39
-2.4: 0.79 0.52 0.02 0.00 0.01 0.00 0.42 0.37
-2.2: 0.92 0.63 0.02 0.00 0.01 0.00 0.53 0.39
-2.0: 0.92 0.64 0.02 0.00 0.01 0.00 0.51 0.42
-1.8: 1.15 0.81 0.03 0.00 0.00 0.00 0.61 0.54
-1.6: 1.07 0.76 0.02 0.00 0.00 0.00 0.56 0.51
-1.4: 0.80 0.58 0.02 0.00 0.00 0.00 0.43 0.37
-1.2: 0.60 0.44 0.01 0.00 0.00 0.00 0.35 0.25
-1.0: 0.33 0.24 0.01 0.00 0.00 0.00 0.17 0.16
-0.8: 0.15 0.11 0.00 0.00 0.00 0.00 0.09 0.06
-0.6: 0.09 0.07 0.00 0.00 0.00 0.00 0.08 0.00
-0.2: 0.01 0.01 0.00 0.00 0.00 0.00 0.00 0.01
0.0: 0.09 0.06 0.00 0.00 0.00 0.00 0.00 0.09
0.2: 0.01 0.01 0.00 0.00 0.00 0.00 0.00 0.01
0.4: 0.02 0.02 0.00 0.00 0.00 0.00 0.00 0.02
0.6: 0.20 0.15 0.00 0.00 0.00 0.00 0.05 0.14
0.8: 0.15 0.12 0.00 0.00 0.00 0.00 0.05 0.10
1.0: 0.18 0.13 0.00 0.00 0.00 0.00 0.00 0.18
1.2: 0.21 0.16 0.00 0.00 0.00 0.00 0.00 0.21
1.4: 0.11 0.08 0.00 0.00 0.00 0.00 0.00 0.11
1.6: 0.02 0.01 0.00 0.00 0.00 0.00 0.00 0.02
3.6: 0.01 0.00 0.00 0.00 0.00 0.00 0.01 0.01
3.8: 0.02 0.00 0.00 0.00 0.00 0.00 0.01 0.01
4.0: 0.06 0.01 0.00 0.00 0.00 0.00 0.03 0.02
4.2: 0.09 0.02 0.01 0.00 0.00 0.00 0.06 0.03
4.4: 0.11 0.03 0.01 0.00 0.00 0.00 0.05 0.05
4.6: 0.11 0.03 0.01 0.00 0.00 0.00 0.05 0.06
4.8: 0.15 0.02 0.02 0.01 0.00 0.00 0.07 0.08
5.0: 0.18 0.03 0.04 0.01 0.00 0.00 0.09 0.09
5.2: 0.33 0.04 0.09 0.01 0.00 0.00 0.17 0.16
5.4: 0.39 0.04 0.10 0.02 0.00 0.00 0.21 0.18
5.6: 0.46 0.05 0.12 0.02 0.00 0.01 0.23 0.23
5.8: 0.45 0.05 0.13 0.02 0.00 0.00 0.23 0.22
6.0: 0.59 0.07 0.21 0.02 0.00 0.00 0.30 0.28
6.2: 0.64 0.07 0.25 0.02 0.01 0.00 0.32 0.32
6.4: 0.66 0.06 0.27 0.01 0.01 0.00 0.33 0.32
6.6: 0.71 0.06 0.30 0.01 0.01 0.01 0.36 0.35
6.8: 0.74 0.05 0.32 0.01 0.01 0.01 0.36 0.38
7.0: 0.77 0.06 0.33 0.01 0.01 0.01 0.39 0.37
7.2: 0.76 0.06 0.33 0.01 0.01 0.01 0.38 0.39
7.4: 0.76 0.06 0.35 0.00 0.01 0.01 0.39 0.37
7.6: 0.88 0.07 0.42 0.01 0.01 0.01 0.46 0.43
7.8: 0.90 0.08 0.44 0.01 0.01 0.01 0.45 0.45
8.0: 0.87 0.07 0.44 0.00 0.01 0.01 0.42 0.45
8.2: 0.69 0.06 0.33 0.00 0.01 0.01 0.34 0.35
8.4: 0.69 0.06 0.33 0.00 0.01 0.01 0.35 0.34
8.6: 0.72 0.06 0.32 0.01 0.01 0.01 0.36 0.36
8.8: 0.71 0.07 0.29 0.01 0.01 0.01 0.36 0.35
9.0: 0.72 0.08 0.29 0.01 0.02 0.01 0.36 0.36
9.2: 0.79 0.09 0.32 0.01 0.02 0.01 0.41 0.39
9.4: 0.65 0.08 0.22 0.01 0.02 0.01 0.32 0.33
9.6: 0.65 0.08 0.19 0.01 0.02 0.01 0.32 0.33
9.8: 0.62 0.08 0.17 0.01 0.02 0.01 0.31 0.31
10.0: 0.62 0.09 0.15 0.01 0.03 0.01 0.31 0.31
10.2: 0.59 0.08 0.12 0.01 0.03 0.01 0.30 0.29
10.4: 0.55 0.08 0.09 0.01 0.03 0.01 0.27 0.27
10.6: 0.55 0.08 0.08 0.01 0.03 0.01 0.27 0.28
10.8: 0.51 0.07 0.07 0.01 0.02 0.01 0.25 0.26

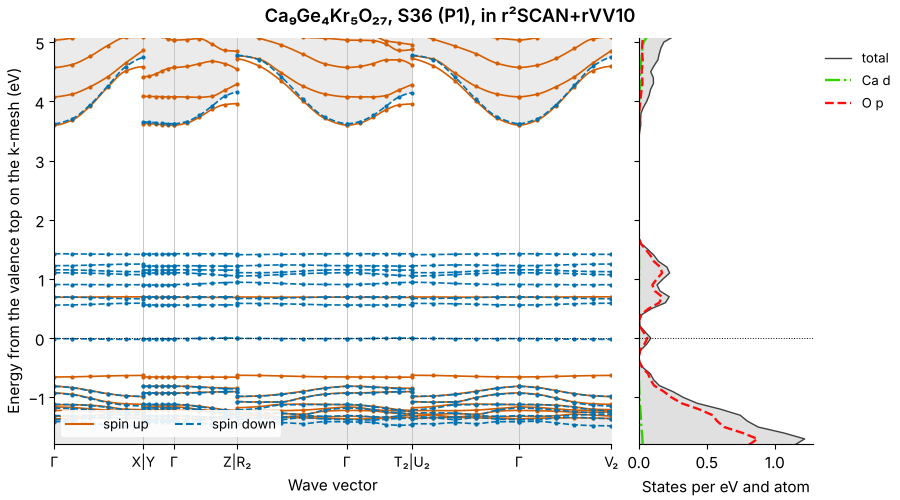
Bands and density of states of S36, in its cell of 45 atoms. The gap is 0.57 eV and direct to within 0.005 eV. The valence top lies at k = (0.00, 0.33, 0.50) in the calculated cell's axes with most weight on O p, and the conduction bottom at Γ with most on O p. Dots are calculated levels and lines join them in order of energy; only 16 bands round the valence top were kept for each spin, and any others lie in the grey areas.

S4, an ordered state, has 45 atoms in the cell that was calculated.
Its relaxation, from the learned potential's structure, with the volume in Å³/atom, the pressure in GPa, the largest force in eV/Å and the energy in meV/atom above the last step's:
18.734 +0.22 0.436 +1.67
18.447 +0.47 0.454 +1.29
18.213 +0.22 0.135 +0.41
18.259 -0.10 0.216 +0.22
18.238 +0.02 0.203 +0.11
18.242 +0.05 0.091 +0.06
18.234 -0.01 0.030 0.00
Relaxed:
P1; a 5.786, b 8.290, c 17.401, α 96.4, β 98.1, γ 91.2
Ca 0.864 0.085 0.231
Ca 0.171 0.835 0.386
Ca 0.475 0.195 0.335
Ca 0.149 0.189 0.499
Ca 0.142 0.435 0.170
Ca 0.663 0.633 0.280
Ca 0.691 0.513 0.470
Ca 0.685 0.772 0.081
Ca 0.148 0.075 0.056
Ge 0.275 0.871 0.199
Ge 0.071 0.402 0.369
Ge 0.677 0.917 0.421
Ge 0.637 0.347 0.137
Kr 0.111 0.592 0.983
Kr 0.574 0.362 0.893
Kr 0.018 0.467 0.761
Kr 0.980 0.861 0.666
Kr 0.476 0.178 0.665
O 0.599 0.999 0.965
O 0.735 0.926 0.322
O 0.336 0.377 0.431
O 0.601 0.333 0.236
O 0.018 0.896 0.134
O 0.498 0.950 0.154
O 0.465 0.609 0.651
O 0.854 0.345 0.570
O 0.215 0.984 0.285
O 0.083 0.166 0.907
O 0.363 0.310 0.081
O 0.310 0.671 0.218
O 0.054 0.080 0.846
O 0.450 0.045 0.444
O 0.951 0.947 0.478
O 0.539 0.874 0.794
O 0.419 0.911 0.983
O 0.758 0.550 0.143
O 0.520 0.744 0.818
O 0.025 0.449 0.560
O 0.801 0.922 0.977
O 0.536 0.721 0.411
O 0.963 0.596 0.375
O 0.869 0.224 0.114
O 0.123 0.316 0.277
O 0.857 0.285 0.404
O 0.467 0.648 0.586
Ca has 5 to 7 O at 2.19–2.72 Å (uncounted ones from 2.75); Ge has 4 O at 1.74–1.80 Å; O–O contacts of 1.21–1.35 Å.
By those neighbours, the Ca polyhedra share corners, edges and faces with one another and form sheets; no two Ge share an anion; no two Kr share an anion. All the bonds between cations and anions together form isolated groups and sheets.

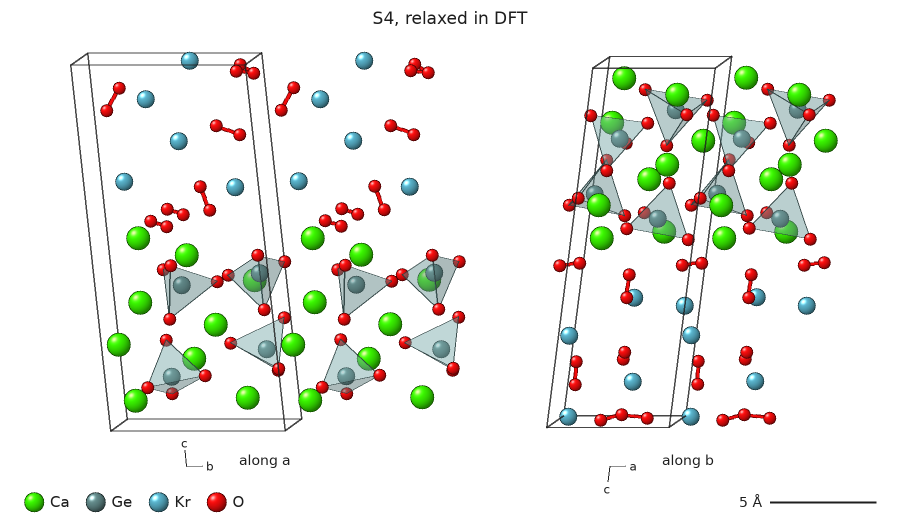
S4, relaxed in DFT, seen along a (left) and along b (right), with its conventional cell outlined. Polyhedra are drawn round Ge, and the bonds of Ca are left out.

Volume 18.23 Å³/atom. Energy +2.2 meV/atom above DFT's lowest, where the learned potential had +0.7 above its own lowest of these.
On the final k-mesh, 4×3×2, the largest force is 0.032 eV/Å.
The gap is 0.46 eV, and the smallest direct one 0.49 eV.
The valence top lies at k = (0.500, 0.333, 0.000) in the calculated cell's axes in the down spin, and is 96% O p. Its inverse masses along x, y and z are 0.07, 0.01 and 0.00 per electron mass.
The conduction bottom lies at k = (0.000, 0.333, 0.000) in the calculated cell's axes in the down spin, and is 96% O p. Its inverse masses along x, y and z are 0.06, 0.01 and 0.00 per electron mass.
The net moment's size is 8.00 μB for the 45 atoms, with O 0.00 to 0.90 in the atoms' spheres.
The relaxation and the bands in r²SCAN+rVV10 took 8396 s on 16 CPU cores (AMD EPYC).
The density of states per eV and atom, smeared by 0.1 eV, against the energy in eV from the valence top. An orbital's share counts only what lies in the atoms' spheres. Energies with no states are left out. Columns: total, O p, Ca d, Ge s, Ge p, Kr p, up, down.
-8.0: 0.17 0.13 0.00 0.00 0.00 0.00 0.01 0.16
-7.8: 0.04 0.03 0.00 0.00 0.00 0.00 0.00 0.04
-7.4: 0.09 0.06 0.00 0.00 0.00 0.00 0.00 0.09
-7.2: 0.37 0.25 0.00 0.03 0.00 0.00 0.04 0.33
-7.0: 0.59 0.29 0.00 0.13 0.00 0.00 0.21 0.37
-6.8: 0.28 0.13 0.00 0.07 0.00 0.00 0.11 0.17
-6.6: 0.27 0.15 0.00 0.05 0.00 0.00 0.12 0.15
-6.4: 0.25 0.18 0.00 0.01 0.00 0.00 0.16 0.10
-6.2: 0.04 0.03 0.00 0.00 0.00 0.00 0.02 0.02
-6.0: 0.07 0.05 0.00 0.00 0.00 0.00 0.00 0.07
-5.8: 0.07 0.04 0.00 0.00 0.00 0.01 0.03 0.04
-5.6: 0.28 0.06 0.00 0.00 0.00 0.14 0.18 0.10
-5.4: 0.39 0.04 0.00 0.00 0.00 0.23 0.16 0.23
-5.2: 0.44 0.04 0.00 0.00 0.00 0.28 0.21 0.23
-5.0: 0.42 0.04 0.00 0.00 0.00 0.27 0.19 0.23
-4.8: 0.48 0.05 0.00 0.00 0.01 0.30 0.24 0.24
-4.6: 0.81 0.18 0.01 0.00 0.04 0.37 0.39 0.42
-4.4: 1.07 0.27 0.01 0.00 0.07 0.43 0.55 0.51
-4.2: 0.98 0.30 0.01 0.00 0.08 0.34 0.48 0.50
-4.0: 0.56 0.26 0.01 0.00 0.06 0.08 0.27 0.29
-3.8: 0.53 0.30 0.01 0.00 0.06 0.01 0.28 0.24
-3.6: 0.36 0.20 0.01 0.00 0.05 0.00 0.19 0.17
-3.4: 0.10 0.06 0.00 0.00 0.01 0.00 0.05 0.05
-3.2: 0.05 0.03 0.00 0.00 0.00 0.00 0.04 0.00
-3.0: 0.33 0.22 0.00 0.00 0.00 0.00 0.24 0.09
-2.8: 0.79 0.54 0.01 0.00 0.01 0.00 0.48 0.31
-2.6: 0.83 0.56 0.02 0.00 0.01 0.00 0.44 0.39
-2.4: 0.81 0.55 0.02 0.00 0.01 0.00 0.46 0.35
-2.2: 0.81 0.55 0.02 0.00 0.01 0.00 0.45 0.36
-2.0: 0.81 0.54 0.02 0.00 0.01 0.00 0.41 0.41
-1.8: 0.89 0.60 0.03 0.00 0.00 0.00 0.45 0.44
-1.6: 0.95 0.66 0.03 0.00 0.00 0.00 0.47 0.48
-1.4: 0.84 0.60 0.02 0.00 0.00 0.00 0.43 0.41
-1.2: 0.74 0.54 0.01 0.00 0.00 0.00 0.43 0.31
-1.0: 0.44 0.32 0.01 0.00 0.00 0.00 0.23 0.20
-0.8: 0.24 0.18 0.00 0.00 0.00 0.00 0.12 0.12
-0.6: 0.07 0.05 0.00 0.00 0.00 0.00 0.05 0.02
-0.4: 0.08 0.06 0.00 0.00 0.00 0.00 0.08 0.00
-0.2: 0.02 0.01 0.00 0.00 0.00 0.00 0.00 0.02
0.0: 0.09 0.06 0.00 0.00 0.00 0.00 0.00 0.09
0.2: 0.01 0.01 0.00 0.00 0.00 0.00 0.00 0.01
0.4: 0.13 0.10 0.00 0.00 0.00 0.00 0.00 0.13
0.6: 0.33 0.25 0.00 0.00 0.00 0.00 0.00 0.33
0.8: 0.09 0.07 0.00 0.00 0.00 0.00 0.00 0.09
1.0: 0.09 0.07 0.00 0.00 0.00 0.00 0.00 0.09
1.2: 0.17 0.13 0.00 0.00 0.00 0.00 0.00 0.17
1.4: 0.07 0.05 0.00 0.00 0.00 0.00 0.00 0.07
3.6: 0.01 0.00 0.00 0.00 0.00 0.00 0.01 0.00
3.8: 0.01 0.00 0.00 0.00 0.00 0.00 0.01 0.01
4.0: 0.04 0.01 0.00 0.00 0.00 0.00 0.02 0.02
4.2: 0.08 0.02 0.01 0.00 0.00 0.00 0.06 0.02
4.4: 0.12 0.03 0.01 0.00 0.00 0.00 0.06 0.05
4.6: 0.10 0.02 0.01 0.00 0.00 0.00 0.05 0.05
4.8: 0.16 0.03 0.02 0.01 0.00 0.00 0.07 0.08
5.0: 0.16 0.02 0.02 0.01 0.00 0.00 0.08 0.08
5.2: 0.28 0.04 0.06 0.01 0.00 0.00 0.15 0.14
5.4: 0.38 0.04 0.10 0.02 0.00 0.00 0.19 0.18
5.6: 0.42 0.05 0.11 0.02 0.00 0.00 0.22 0.20
5.8: 0.45 0.05 0.12 0.01 0.00 0.01 0.23 0.22
6.0: 0.55 0.06 0.17 0.01 0.00 0.01 0.29 0.26
6.2: 0.69 0.07 0.25 0.02 0.01 0.01 0.35 0.33
6.4: 0.68 0.07 0.25 0.02 0.01 0.01 0.33 0.35
6.6: 0.63 0.06 0.25 0.01 0.01 0.01 0.33 0.30
6.8: 0.73 0.06 0.31 0.01 0.01 0.01 0.37 0.36
7.0: 0.69 0.06 0.29 0.01 0.01 0.01 0.35 0.33
7.2: 0.76 0.06 0.32 0.01 0.01 0.01 0.39 0.38
7.4: 0.73 0.06 0.32 0.01 0.01 0.01 0.36 0.36
7.6: 0.79 0.06 0.38 0.01 0.01 0.01 0.40 0.39

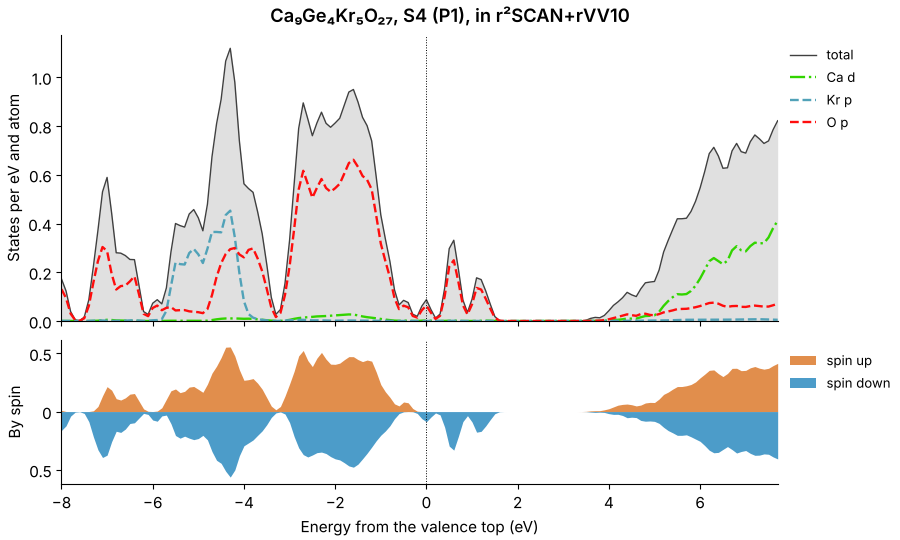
Density of states of S4, smeared by 0.1 eV. The gap on the k-mesh is 0.46 eV. The valence top has most weight on O p, and the conduction bottom on O p. No bands along a path were calculated for this cell of 45 atoms.

S48, an ordered state, has 45 atoms in the cell that was calculated.
Relaxed:
P1; a 5.768, b 8.262, c 18.730, α 102.4, β 98.5, γ 91.4
Ca 0.532 0.070 0.242
Ca 0.842 0.858 0.388
Ca 0.146 0.206 0.341
Ca 0.830 0.237 0.500
Ca 0.811 0.405 0.185
Ca 0.335 0.630 0.289
Ca 0.366 0.557 0.470
Ca 0.350 0.722 0.100
Ca 0.808 0.022 0.075
Ge 0.946 0.850 0.211
Ge 0.743 0.420 0.375
Ge 0.353 0.947 0.422
Ge 0.302 0.312 0.153
Kr 0.669 0.756 0.726
Kr 0.754 0.097 0.909
Kr 0.302 0.409 0.961
Kr 0.111 0.815 0.591
Kr 0.184 0.117 0.775
O 0.247 0.909 0.983
O 0.411 0.935 0.330
O 0.012 0.409 0.433
O 0.263 0.319 0.247
O 0.688 0.859 0.148
O 0.172 0.920 0.170
O 0.746 0.163 0.639
O 0.770 0.512 0.863
O 0.887 0.982 0.292
O 0.137 0.370 0.621
O 0.533 0.183 0.132
O 0.981 0.653 0.229
O 0.155 0.461 0.681
O 0.125 0.079 0.444
O 0.628 0.988 0.478
O 0.711 0.519 0.554
O 0.072 0.832 0.007
O 0.026 0.265 0.099
O 0.547 0.418 0.567
O 0.563 0.116 0.653
O 0.456 0.847 0.000
O 0.208 0.747 0.411
O 0.636 0.616 0.380
O 0.429 0.517 0.161
O 0.789 0.313 0.288
O 0.529 0.312 0.409
O 0.693 0.408 0.808
Ca has 5 to 7 O at 2.19–2.73 Å (uncounted ones from 2.82); Ge has 4 O at 1.73–1.80 Å; O–O contacts of 1.21–1.35 Å.
By those neighbours, the Ca polyhedra share corners, edges and faces with one another and form sheets; no two Ge share an anion; no two Kr share an anion. All the bonds between cations and anions together form isolated groups and sheets.
Volume 19.13 Å³/atom. Energy +5.1 meV/atom above DFT's lowest, where the learned potential had +2.2 above its own lowest of these.
On the final k-mesh, 4×3×2, the largest force is 0.028 eV/Å.
The gap is 0.67 eV, and the smallest direct one 0.69 eV.
The valence top lies at k = (0.500, 0.333, 0.000) in the calculated cell's axes in the down spin, and is 96% O p. Its inverse masses along x, y and z are 0.08, 0.00 and 0.00 per electron mass.
The conduction bottom lies at k = (0.000, 0.000, 0.000) in the calculated cell's axes in the down spin, and is 96% O p. Its inverse masses along x, y and z are 0.07, 0.05 and 0.00 per electron mass.
The net moment's size is 8.00 μB for the 45 atoms, with O 0.00 to 0.87 in the atoms' spheres.
The relaxation and the bands in r²SCAN+rVV10 took 28239 s on 16 CPU cores (AMD EPYC).

S5, an ordered state, has 45 atoms in the cell that was calculated.
Its relaxation, from the learned potential's structure, with the volume in Å³/atom, the pressure in GPa, the largest force in eV/Å and the energy in meV/atom above the last step's:
18.990 +0.20 0.450 +4.55
18.702 +0.47 0.460 +4.11
18.469 +0.08 0.188 +2.90
18.403 -0.20 0.842 +3.16
18.294 +0.07 0.232 +3.04
18.417 -0.02 0.296 +2.44
18.431 -0.06 0.197 +2.37
18.428 -0.05 0.160 +2.23
18.396 -0.14 0.721 +2.00
18.264 -0.07 1.090 +1.81
18.231 +0.18 0.287 +1.53
18.276 +0.06 0.419 +1.38
18.337 -0.09 0.384 +1.21
18.285 -0.05 0.229 +1.06
18.202 +0.03 0.254 +0.92
18.065 +0.12 0.246 +0.92
18.145 +0.05 0.467 +0.82
18.358 -0.16 0.228 +0.92
18.241 -0.06 0.151 +0.76
18.019 +0.12 0.290 +0.86
18.144 +0.02 0.141 +0.70
18.154 +0.03 0.212 +0.67
18.182 0.00 0.306 +0.62
18.235 0.00 0.208 +0.59
18.235 -0.06 0.222 +0.49
17.933 +0.27 0.211 +0.73
18.180 -0.02 0.105 +0.41
18.182 +0.02 0.105 +0.40
18.146 +0.06 0.102 +0.38
18.153 -0.01 0.143 +0.34
18.152 -0.04 0.138 +0.31
18.138 -0.04 0.134 +0.29
18.122 0.00 0.132 +0.27
18.141 +0.04 0.144 +0.26
18.212 -0.20 1.126 +0.58
18.141 +0.01 0.147 +0.01
17.845 +0.36 0.143 +0.31
18.137 -0.05 0.026 0.00
Relaxed:
P1; a 5.775, b 8.292, c 17.585, α 102.3, β 96.6, γ 91.5
Ca 0.754 0.258 0.250
Ca 0.572 0.613 0.405
Ca 0.228 0.216 0.356
Ca 0.679 0.343 0.522
Ca 0.427 0.866 0.191
Ca 0.993 0.741 0.299
Ca 0.124 0.992 0.492
Ca 0.808 0.465 0.098
Ca 0.333 0.142 0.073
Ge 0.316 0.449 0.219
Ge 0.663 0.036 0.391
Ge 0.093 0.556 0.441
Ge 0.907 0.929 0.157
Kr 0.312 0.579 0.009
Kr 0.267 0.902 0.897
Kr 0.734 0.030 0.781
Kr 0.760 0.554 0.868
Kr 0.176 0.659 0.688
O 0.806 0.155 0.982
O 0.954 0.478 0.343
O 0.444 0.103 0.452
O 0.027 0.012 0.256
O 0.519 0.376 0.152
O 0.051 0.343 0.174
O 0.673 0.430 0.669
O 0.193 0.304 0.775
O 0.442 0.391 0.304
O 0.859 0.108 0.588
O 0.656 0.036 0.135
O 0.306 0.663 0.241
O 0.019 0.228 0.597
O 0.339 0.445 0.464
O 0.865 0.566 0.499
O 0.446 0.935 0.601
O 0.001 0.255 0.001
O 0.137 0.928 0.101
O 0.583 0.827 0.586
O 0.552 0.303 0.666
O 0.614 0.241 0.994
O 0.227 0.745 0.430
O 0.774 0.845 0.396
O 0.791 0.731 0.164
O 0.540 0.059 0.299
O 0.906 0.177 0.429
O 0.258 0.282 0.839
Ca has 5 to 7 O at 2.19–2.65 Å (uncounted ones from 2.73); Ge has 4 O at 1.74–1.80 Å; O–O contacts of 1.21–1.35 Å.
By those neighbours, the Ca polyhedra share corners, edges and faces with one another and form sheets; no two Ge share an anion; no two Kr share an anion. All the bonds between cations and anions together form isolated groups and sheets.

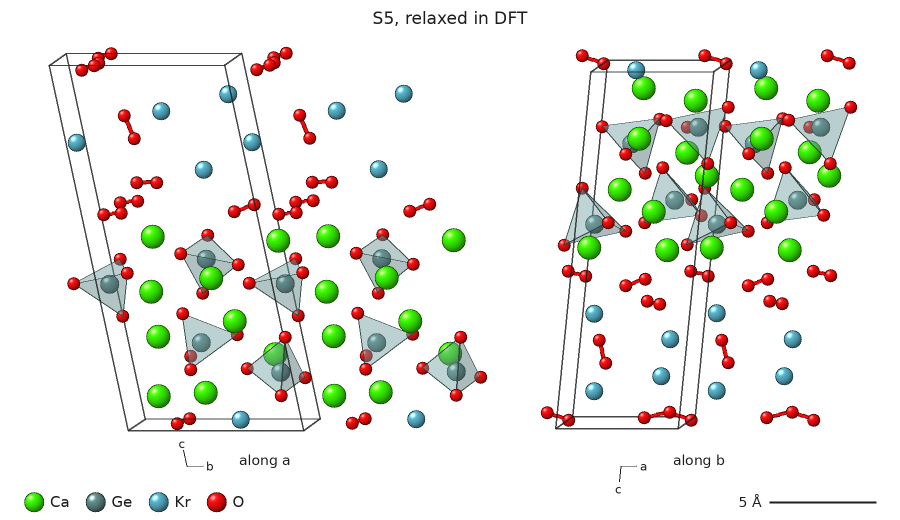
S5, relaxed in DFT, seen along a (left) and along b (right), with its conventional cell outlined. Polyhedra are drawn round Ge, and the bonds of Ca are left out.

Volume 18.14 Å³/atom. Energy 0.0 meV/atom above DFT's lowest, where the learned potential had +0.7 above its own lowest of these.
On the final k-mesh, 4×3×2, the largest force is 0.024 eV/Å.
The gap is 0.73 eV, and the smallest direct one 0.76 eV.
The valence top lies at k = (0.500, 0.333, 0.000) in the calculated cell's axes in the down spin, and is 96% O p. Its inverse masses along x, y and z are 0.14, 0.01 and 0.00 per electron mass.
The conduction bottom lies at k = (0.000, 0.000, 0.000) in the calculated cell's axes in the down spin, and is 96% O p. Its inverse masses along x, y and z are 0.06, 0.02 and 0.00 per electron mass.
The net moment's size is 4.00 μB for the 45 atoms, with O -0.87 to 0.88 in the atoms' spheres.
The relaxation and the bands in r²SCAN+rVV10 took 32502 s on 16 CPU cores (AMD EPYC), not counting earlier runs of it.
The density of states per eV and atom, smeared by 0.1 eV, against the energy in eV from the valence top. An orbital's share counts only what lies in the atoms' spheres. Energies with no states are left out. Columns: total, O s, O p, Ca d, Ge s, Ge p, Kr p, up, down.
-8.0: 0.15 0.01 0.11 0.00 0.00 0.00 0.00 0.04 0.11
-7.8: 0.11 0.01 0.08 0.00 0.00 0.00 0.00 0.01 0.10
-7.6: 0.13 0.01 0.10 0.00 0.00 0.00 0.00 0.08 0.05
-7.4: 0.09 0.01 0.07 0.00 0.00 0.00 0.00 0.03 0.06
-7.2: 0.10 0.01 0.06 0.00 0.02 0.00 0.00 0.06 0.04
-7.0: 0.55 0.04 0.27 0.00 0.12 0.00 0.00 0.29 0.26
-6.8: 0.54 0.04 0.31 0.00 0.08 0.00 0.00 0.21 0.33
-6.6: 0.34 0.02 0.19 0.00 0.05 0.00 0.00 0.12 0.22
-6.4: 0.30 0.00 0.21 0.00 0.01 0.00 0.01 0.23 0.07
-6.2: 0.18 0.00 0.14 0.00 0.00 0.00 0.00 0.09 0.10
-6.0: 0.08 0.00 0.07 0.00 0.00 0.00 0.00 0.00 0.08
-5.8: 0.01 0.00 0.00 0.00 0.00 0.00 0.00 0.00 0.01
-5.6: 0.14 0.00 0.00 0.00 0.00 0.00 0.10 0.07 0.07
-5.4: 0.37 0.00 0.05 0.00 0.00 0.00 0.22 0.16 0.22
-5.2: 0.31 0.00 0.05 0.00 0.00 0.00 0.17 0.13 0.18
-5.0: 0.38 0.00 0.06 0.00 0.00 0.00 0.21 0.15 0.23
-4.8: 0.22 0.00 0.03 0.00 0.00 0.00 0.13 0.10 0.12
-4.6: 0.63 0.00 0.14 0.01 0.00 0.04 0.28 0.33 0.31
-4.4: 0.93 0.01 0.25 0.01 0.00 0.07 0.36 0.47 0.46
-4.2: 1.13 0.01 0.31 0.01 0.00 0.08 0.43 0.58 0.55
-4.0: 1.14 0.01 0.27 0.01 0.00 0.07 0.51 0.55 0.59
-3.8: 0.55 0.01 0.27 0.01 0.00 0.07 0.06 0.28 0.27
-3.6: 0.41 0.01 0.24 0.01 0.00 0.05 0.01 0.23 0.17
-3.4: 0.12 0.00 0.07 0.00 0.00 0.01 0.00 0.07 0.05
-3.2: 0.01 0.00 0.00 0.00 0.00 0.00 0.00 0.00 0.00
-3.0: 0.16 0.00 0.10 0.00 0.00 0.00 0.00 0.11 0.05
-2.8: 0.55 0.00 0.35 0.01 0.00 0.00 0.00 0.29 0.25
-2.6: 0.72 0.00 0.47 0.02 0.00 0.01 0.01 0.34 0.38
-2.4: 0.84 0.00 0.56 0.02 0.00 0.01 0.00 0.44 0.40
-2.2: 0.88 0.00 0.60 0.02 0.00 0.01 0.00 0.50 0.38
-2.0: 1.06 0.00 0.74 0.02 0.00 0.01 0.00 0.49 0.57
-1.8: 0.99 0.00 0.69 0.03 0.00 0.00 0.00 0.51 0.48
-1.6: 1.00 0.00 0.70 0.03 0.00 0.00 0.00 0.51 0.49
-1.4: 0.87 0.00 0.62 0.02 0.00 0.00 0.00 0.46 0.42
-1.2: 0.72 0.00 0.52 0.01 0.00 0.00 0.00 0.38 0.33
-1.0: 0.47 0.00 0.34 0.01 0.00 0.00 0.00 0.26 0.20
-0.8: 0.32 0.00 0.23 0.00 0.00 0.00 0.00 0.19 0.13
-0.6: 0.10 0.00 0.08 0.00 0.00 0.00 0.00 0.08 0.02
-0.2: 0.02 0.00 0.01 0.00 0.00 0.00 0.00 0.00 0.02
0.0: 0.08 0.00 0.06 0.00 0.00 0.00 0.00 0.00 0.08
0.2: 0.01 0.00 0.01 0.00 0.00 0.00 0.00 0.00 0.01
0.6: 0.03 0.00 0.03 0.00 0.00 0.00 0.00 0.00 0.03
0.8: 0.17 0.00 0.13 0.00 0.00 0.00 0.00 0.00 0.17
1.0: 0.22 0.00 0.17 0.00 0.00 0.00 0.00 0.00 0.22
1.2: 0.14 0.00 0.11 0.00 0.00 0.00 0.00 0.02 0.12
1.4: 0.28 0.00 0.21 0.00 0.00 0.00 0.00 0.18 0.10
1.6: 0.05 0.00 0.04 0.00 0.00 0.00 0.00 0.03 0.02
3.6: 0.01 0.00 0.00 0.00 0.00 0.00 0.00 0.00 0.00
3.8: 0.01 0.00 0.00 0.00 0.00 0.00 0.00 0.01 0.01
4.0: 0.03 0.00 0.00 0.00 0.00 0.00 0.00 0.02 0.01
4.2: 0.07 0.01 0.01 0.00 0.00 0.00 0.00 0.04 0.02
4.4: 0.10 0.01 0.02 0.01 0.00 0.00 0.00 0.06 0.04
4.6: 0.10 0.01 0.02 0.01 0.00 0.00 0.00 0.05 0.04
4.8: 0.15 0.01 0.03 0.02 0.01 0.00 0.00 0.06 0.09
5.0: 0.15 0.01 0.02 0.02 0.01 0.00 0.00 0.07 0.08
5.2: 0.21 0.01 0.03 0.05 0.01 0.00 0.00 0.10 0.11
5.4: 0.34 0.01 0.04 0.09 0.02 0.00 0.00 0.18 0.16
5.6: 0.44 0.02 0.05 0.12 0.02 0.00 0.00 0.22 0.22
5.8: 0.41 0.01 0.05 0.11 0.02 0.00 0.00 0.20 0.21
6.0: 0.44 0.01 0.05 0.14 0.02 0.00 0.00 0.24 0.20
6.2: 0.63 0.02 0.07 0.24 0.02 0.01 0.00 0.33 0.30
6.4: 0.69 0.02 0.07 0.26 0.02 0.01 0.01 0.35 0.34
6.6: 0.68 0.02 0.06 0.27 0.01 0.01 0.01 0.32 0.35
6.8: 0.71 0.01 0.05 0.31 0.01 0.01 0.01 0.35 0.36
7.0: 0.69 0.01 0.05 0.30 0.01 0.01 0.01 0.35 0.34
7.2: 0.75 0.02 0.06 0.34 0.01 0.01 0.01 0.37 0.37
7.4: 0.74 0.01 0.05 0.35 0.01 0.01 0.01 0.37 0.37
7.6: 0.75 0.01 0.06 0.37 0.00 0.01 0.01 0.38 0.37
7.8: 0.77 0.01 0.06 0.41 0.01 0.01 0.00 0.40 0.38

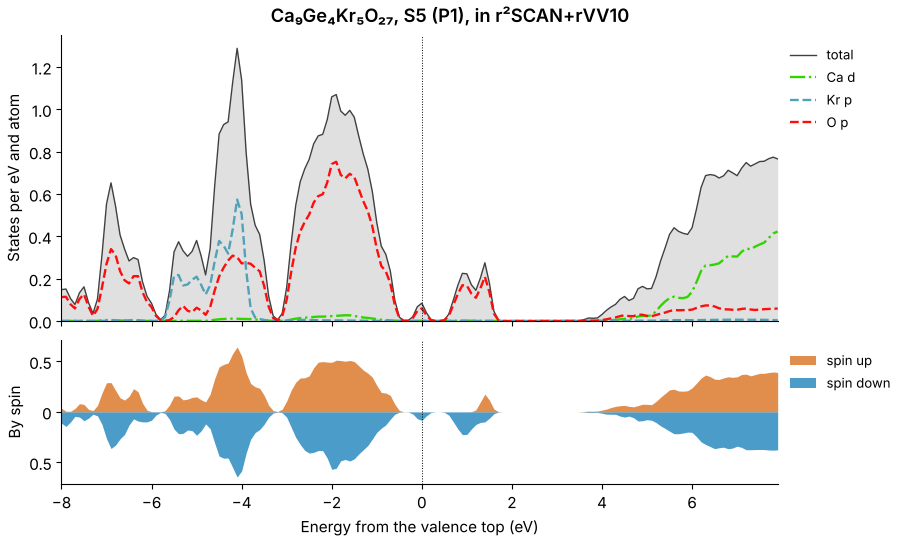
Density of states of S5, smeared by 0.1 eV. The gap on the k-mesh is 0.73 eV. The valence top has most weight on O p, and the conduction bottom on O p. No bands along a path were calculated for this cell of 45 atoms.

S53, an ordered state, has 45 atoms in the cell that was calculated.
Relaxed:
P1; a 5.775, b 8.252, c 19.161, α 102.2, β 98.0, γ 91.4
Ca 0.536 0.067 0.240
Ca 0.841 0.854 0.382
Ca 0.147 0.204 0.337
Ca 0.827 0.233 0.491
Ca 0.813 0.404 0.185
Ca 0.336 0.628 0.286
Ca 0.363 0.553 0.463
Ca 0.360 0.719 0.100
Ca 0.808 0.023 0.076
Ge 0.951 0.847 0.210
Ge 0.742 0.417 0.370
Ge 0.351 0.943 0.417
Ge 0.305 0.310 0.154
Kr 0.674 0.746 0.708
Kr 0.760 0.068 0.899
Kr 0.299 0.389 0.964
Kr 0.124 0.821 0.584
Kr 0.228 0.706 0.829
O 0.257 0.922 0.993
O 0.413 0.932 0.326
O 0.010 0.406 0.426
O 0.264 0.317 0.245
O 0.698 0.856 0.147
O 0.184 0.913 0.171
O 0.754 0.159 0.631
O 0.762 0.567 0.904
O 0.889 0.980 0.288
O 0.135 0.370 0.603
O 0.536 0.181 0.132
O 0.979 0.651 0.229
O 0.147 0.446 0.665
O 0.123 0.076 0.437
O 0.624 0.984 0.471
O 0.712 0.519 0.543
O 0.082 0.837 0.012
O 0.029 0.264 0.101
O 0.553 0.416 0.558
O 0.571 0.128 0.651
O 0.464 0.851 0.005
O 0.206 0.743 0.405
O 0.634 0.613 0.374
O 0.431 0.515 0.161
O 0.789 0.310 0.285
O 0.528 0.309 0.403
O 0.732 0.466 0.847
Ca has 5 to 7 O at 2.18–2.74 Å; Ge has 4 O at 1.74–1.80 Å; O–O contacts of 1.21–1.35 Å.
By those neighbours, the Ca polyhedra share corners, edges and faces with one another and form sheets; no two Ge share an anion; no two Kr share an anion. All the bonds between cations and anions together form isolated groups and sheets.
Volume 19.61 Å³/atom. Energy +6.1 meV/atom above DFT's lowest, where the learned potential had +2.3 above its own lowest of these.
On the final k-mesh, 4×3×2, the largest force is 0.031 eV/Å.
The gap is 0.55 eV, and direct.
The valence top lies at k = (0.500, 0.000, 0.000) in the calculated cell's axes in the down spin, and is 96% O p. Its inverse masses along x, y and z are 0.04, 0.00 and 0.00 per electron mass.
The conduction bottom lies at k = (0.500, 0.000, 0.000) in the calculated cell's axes in the down spin, and is 96% O p. Its inverse masses along x, y and z are 0.04, 0.01 and 0.00 per electron mass.
The net moment's size is 8.00 μB for the 45 atoms, with O 0.00 to 0.87 in the atoms' spheres.
The relaxation and the bands in r²SCAN+rVV10 took 6460 s on 16 CPU cores (AMD EPYC), not counting earlier runs of it.

S6, an ordered state, has 45 atoms in the cell that was calculated.
Its relaxation, from the learned potential's structure, with the volume in Å³/atom, the pressure in GPa, the largest force in eV/Å and the energy in meV/atom above the last step's:
19.239 +0.22 0.505 +1.99
18.950 +0.48 0.521 +1.57
18.756 -0.03 0.155 +0.39
18.629 -0.07 0.146 +0.38
18.644 +0.03 0.066 +0.13
18.706 +0.03 0.054 +0.12
18.705 -0.05 0.036 +0.07
18.639 -0.06 0.087 +0.03
18.460 +0.02 0.193 +0.09
18.515 +0.02 0.079 +0.01
18.764 -0.08 0.139 +0.11
18.609 -0.03 0.020 0.00
Relaxed:
P1; a 5.777, b 8.287, c 17.671, α 97.6, β 92.2, γ 91.7
Ca 0.081 0.917 0.241
Ca 0.861 0.245 0.392
Ca 0.529 0.858 0.343
Ca 0.943 0.951 0.505
Ca 0.771 0.534 0.182
Ca 0.310 0.393 0.289
Ca 0.389 0.611 0.477
Ca 0.174 0.153 0.094
Ca 0.708 0.831 0.067
Ge 0.649 0.113 0.210
Ge 0.953 0.670 0.377
Ge 0.373 0.182 0.427
Ge 0.258 0.606 0.150
Kr 0.772 0.302 0.985
Kr 0.279 0.710 0.749
Kr 0.787 0.419 0.772
Kr 0.264 0.154 0.842
Kr 0.745 0.984 0.675
O 0.212 0.871 0.977
O 0.260 0.123 0.331
O 0.721 0.727 0.437
O 0.350 0.671 0.246
O 0.865 0.053 0.144
O 0.394 0.013 0.168
O 0.698 0.553 0.587
O 0.277 0.835 0.573
O 0.758 0.043 0.292
O 0.414 0.564 0.916
O 0.501 0.612 0.094
O 0.630 0.323 0.229
O 0.584 0.654 0.926
O 0.613 0.066 0.450
O 0.130 0.182 0.483
O 0.219 0.224 0.654
O 0.398 0.971 0.000
O 0.139 0.406 0.157
O 0.348 0.327 0.634
O 0.105 0.723 0.564
O 0.012 0.946 0.991
O 0.511 0.374 0.417
O 0.064 0.479 0.383
O 0.014 0.716 0.127
O 0.851 0.708 0.287
O 0.187 0.806 0.412
O 0.838 0.447 0.575
Ca has 5 to 7 O at 2.19–2.69 Å (uncounted ones from 2.75); Ge has 4 O at 1.74–1.80 Å; O–O contacts of 1.21–1.35 Å.
By those neighbours, the Ca polyhedra share corners, edges and faces with one another and form sheets; no two Ge share an anion; no two Kr share an anion. All the bonds between cations and anions together form isolated groups and sheets.

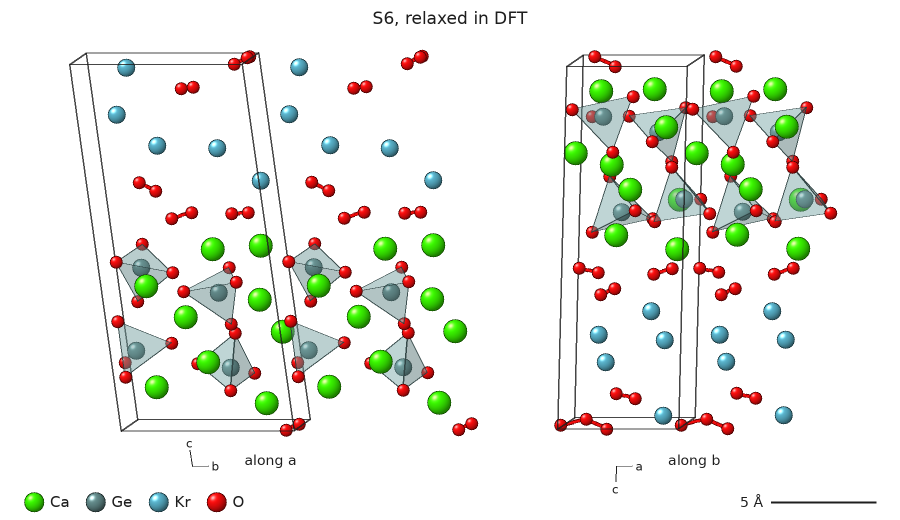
S6, relaxed in DFT, seen along a (left) and along b (right), with its conventional cell outlined. Polyhedra are drawn round Ge, and the bonds of Ca are left out.

Volume 18.61 Å³/atom. Energy +2.5 meV/atom above DFT's lowest, where the learned potential had +0.9 above its own lowest of these.
On the final k-mesh, 4×3×2, the largest force is 0.062 eV/Å.
The gap is 0.51 eV, and direct to within 0.005 eV.
The valence top lies at k = (0.500, 0.000, 0.000) in the calculated cell's axes in the down spin, and is 96% O p. Its inverse masses along x, y and z are 0.12, 0.01 and 0.00 per electron mass.
The conduction bottom lies at k = (0.500, 0.333, 0.000) in the calculated cell's axes in the down spin, and is 96% O p. Its inverse masses along x, y and z are 0.01, 0.01 and 0.00 per electron mass.
The net moment's size is 4.00 μB for the 45 atoms, with O -0.87 to 0.90 in the atoms' spheres.
The relaxation and the bands in r²SCAN+rVV10 took 16821 s on 16 CPU cores (AMD EPYC).
The density of states per eV and atom, smeared by 0.1 eV, against the energy in eV from the valence top. An orbital's share counts only what lies in the atoms' spheres. Energies with no states are left out. Columns: total, O p, Ca d, Ge s, Ge p, Kr p, up, down.
-8.0: 0.18 0.13 0.00 0.00 0.00 0.00 0.02 0.15
-7.8: 0.12 0.09 0.00 0.00 0.00 0.00 0.09 0.03
-7.6: 0.02 0.01 0.00 0.00 0.00 0.00 0.02 0.00
-7.4: 0.04 0.03 0.00 0.00 0.00 0.00 0.00 0.04
-7.2: 0.24 0.14 0.00 0.03 0.00 0.00 0.05 0.19
-7.0: 0.57 0.27 0.01 0.13 0.00 0.00 0.22 0.35
-6.8: 0.41 0.23 0.00 0.06 0.00 0.00 0.14 0.27
-6.6: 0.44 0.27 0.00 0.05 0.00 0.00 0.30 0.13
-6.4: 0.18 0.13 0.00 0.01 0.00 0.00 0.17 0.01
-6.2: 0.01 0.01 0.00 0.00 0.00 0.00 0.01 0.00
-6.0: 0.07 0.05 0.00 0.00 0.00 0.00 0.04 0.03
-5.8: 0.15 0.11 0.00 0.00 0.00 0.01 0.07 0.08
-5.6: 0.14 0.04 0.00 0.00 0.00 0.06 0.05 0.09
-5.4: 0.39 0.03 0.00 0.00 0.00 0.25 0.18 0.22
-5.2: 0.52 0.03 0.00 0.00 0.00 0.35 0.25 0.27
-5.0: 0.47 0.03 0.00 0.00 0.00 0.30 0.21 0.26
-4.8: 0.47 0.05 0.00 0.00 0.01 0.29 0.23 0.24
-4.6: 0.86 0.18 0.01 0.00 0.05 0.40 0.44 0.42
-4.4: 0.98 0.28 0.01 0.00 0.07 0.36 0.49 0.49
-4.2: 0.96 0.31 0.01 0.00 0.08 0.32 0.48 0.47
-4.0: 0.63 0.27 0.01 0.00 0.07 0.12 0.30 0.33
-3.8: 0.49 0.28 0.01 0.00 0.06 0.01 0.27 0.22
-3.6: 0.34 0.19 0.01 0.00 0.04 0.00 0.18 0.16
-3.4: 0.10 0.06 0.00 0.00 0.01 0.00 0.05 0.05
-3.2: 0.10 0.07 0.00 0.00 0.00 0.00 0.09 0.00
-3.0: 0.28 0.19 0.00 0.00 0.00 0.00 0.17 0.11
-2.8: 0.72 0.48 0.01 0.00 0.01 0.00 0.38 0.34
-2.6: 0.74 0.50 0.02 0.00 0.01 0.00 0.38 0.37
-2.4: 0.79 0.53 0.02 0.00 0.01 0.00 0.44 0.35
-2.2: 0.91 0.63 0.02 0.00 0.01 0.00 0.43 0.48
-2.0: 0.91 0.62 0.02 0.00 0.01 0.00 0.42 0.49
-1.8: 0.90 0.62 0.03 0.00 0.00 0.00 0.45 0.45
-1.6: 0.96 0.67 0.03 0.00 0.00 0.00 0.48 0.48
-1.4: 0.83 0.59 0.02 0.00 0.00 0.00 0.43 0.40
-1.2: 0.73 0.53 0.01 0.00 0.00 0.00 0.43 0.30
-1.0: 0.41 0.30 0.01 0.00 0.00 0.00 0.21 0.20
-0.8: 0.25 0.18 0.00 0.00 0.00 0.00 0.12 0.12
-0.6: 0.10 0.08 0.00 0.00 0.00 0.00 0.09 0.02
-0.4: 0.04 0.03 0.00 0.00 0.00 0.00 0.04 0.00
-0.2: 0.02 0.02 0.00 0.00 0.00 0.00 0.00 0.02
0.0: 0.08 0.06 0.00 0.00 0.00 0.00 0.00 0.08
0.2: 0.01 0.01 0.00 0.00 0.00 0.00 0.00 0.01
0.4: 0.08 0.06 0.00 0.00 0.00 0.00 0.00 0.08
0.6: 0.23 0.18 0.00 0.00 0.00 0.00 0.00 0.23
0.8: 0.10 0.07 0.00 0.00 0.00 0.00 0.00 0.10
1.0: 0.15 0.11 0.00 0.00 0.00 0.00 0.01 0.13
1.2: 0.24 0.18 0.00 0.00 0.00 0.00 0.17 0.07
1.4: 0.09 0.07 0.00 0.00 0.00 0.00 0.04 0.05
3.6: 0.02 0.00 0.00 0.00 0.00 0.00 0.01 0.01
3.8: 0.02 0.00 0.00 0.00 0.00 0.00 0.02 0.01
4.0: 0.05 0.01 0.00 0.00 0.00 0.00 0.03 0.02
4.2: 0.09 0.02 0.01 0.00 0.00 0.00 0.06 0.03
4.4: 0.10 0.02 0.01 0.00 0.00 0.00 0.05 0.04
4.6: 0.13 0.03 0.01 0.00 0.00 0.00 0.06 0.07
4.8: 0.16 0.02 0.02 0.01 0.00 0.00 0.07 0.09
5.0: 0.20 0.03 0.03 0.01 0.00 0.00 0.11 0.09
5.2: 0.28 0.03 0.06 0.01 0.00 0.00 0.14 0.14
5.4: 0.39 0.04 0.10 0.02 0.00 0.00 0.20 0.19
5.6: 0.43 0.05 0.11 0.02 0.00 0.00 0.21 0.21
5.8: 0.42 0.05 0.12 0.02 0.00 0.00 0.22 0.21
6.0: 0.54 0.06 0.17 0.02 0.00 0.00 0.27 0.26
6.2: 0.64 0.07 0.24 0.02 0.01 0.00 0.33 0.31
6.4: 0.70 0.07 0.26 0.02 0.01 0.01 0.35 0.35
6.6: 0.68 0.06 0.27 0.01 0.01 0.01 0.33 0.35
6.8: 0.68 0.05 0.29 0.01 0.01 0.01 0.35 0.33
7.0: 0.68 0.05 0.29 0.01 0.01 0.01 0.35 0.33
7.2: 0.77 0.06 0.34 0.01 0.01 0.01 0.38 0.39
7.4: 0.71 0.05 0.33 0.00 0.01 0.01 0.36 0.36
7.6: 0.74 0.06 0.37 0.00 0.01 0.00 0.38 0.37

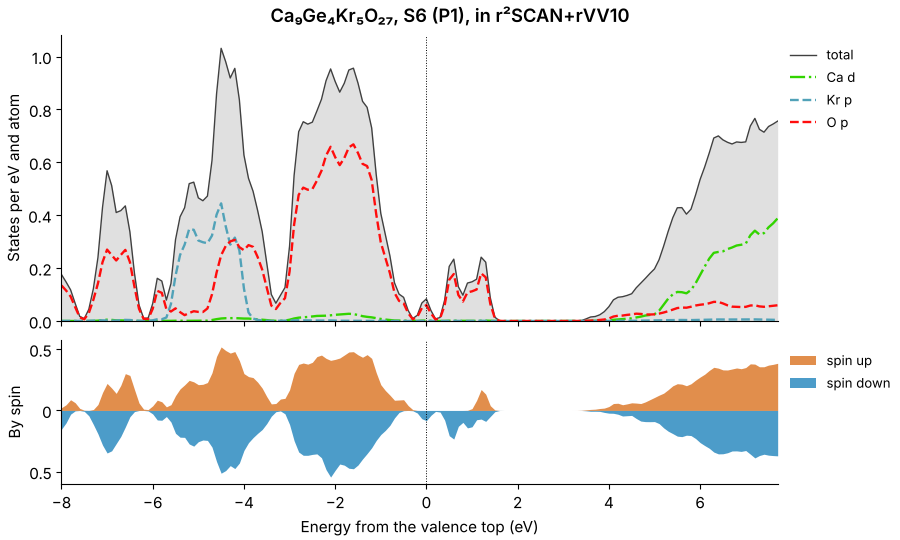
Density of states of S6, smeared by 0.1 eV. The gap on the k-mesh is 0.51 eV. The valence top has most weight on O p, and the conduction bottom on O p. No bands along a path were calculated for this cell of 45 atoms.

S66, an ordered state, has 45 atoms in the cell that was calculated.
Its relaxation, from the learned potential's structure, with the volume in Å³/atom, the pressure in GPa, the largest force in eV/Å and the energy in meV/atom above the last step's:
19.803 +0.22 0.438 +5.34
19.482 +0.46 0.450 +5.02
19.230 +0.23 0.133 +4.04
19.390 -0.24 0.358 +4.16
19.358 -0.06 0.097 +3.93
19.366 -0.10 0.092 +3.85
19.296 -0.05 0.062 +3.79
19.187 +0.03 0.096 +3.77
19.089 +0.02 0.426 +3.70
19.098 -0.06 0.532 +3.60
19.169 -0.14 0.117 +3.49
19.056 -0.13 0.638 +3.41
18.998 -0.01 0.110 +3.32
18.959 -0.01 0.375 +3.18
19.030 -0.05 0.454 +3.03
19.083 -0.04 0.084 +2.93
19.122 -0.24 0.574 +2.86
19.123 -0.07 0.218 +2.69
18.945 +0.04 0.386 +2.49
18.823 +0.05 0.726 +2.39
18.837 -0.05 0.583 +2.22
18.958 -0.29 1.014 +2.18
19.045 +0.01 0.907 +2.60
18.927 -0.20 0.614 +1.80
18.963 +0.02 1.655 +2.51
18.912 -0.06 0.225 +1.62
18.912 -0.05 0.226 +1.66
18.614 +0.25 0.224 +1.89
18.851 -0.03 0.360 +1.63
18.838 +0.03 0.171 +1.45
18.839 -0.03 0.323 +1.30
18.818 +0.04 0.144 +1.18
18.809 -0.02 0.165 +1.01
18.791 -0.12 0.430 +0.90
18.743 -0.10 0.343 +0.76
18.663 -0.01 0.178 +0.58
18.586 +0.02 0.401 +0.38
18.636 +0.18 0.707 +0.78
18.661 -0.04 0.222 +0.24
18.693 -0.01 0.315 +0.17
18.710 -0.01 0.266 +0.14
18.727 -0.02 0.135 +0.10
18.770 -0.01 0.277 +0.13
18.780 -0.05 0.065 +0.08
18.763 -0.05 0.128 +0.06
18.672 +0.02 0.183 +0.04
18.626 +0.05 0.050 +0.03
18.639 -0.02 0.084 0.00
The relaxation didn't finish. Its last structure:
P1; a 5.748, b 8.319, c 17.864, α 100.6, β 91.4, γ 91.7
Ca 0.077 0.211 0.259
Ca 0.853 0.549 0.408
Ca 0.525 0.154 0.363
Ca 0.919 0.276 0.525
Ca 0.766 0.825 0.206
Ca 0.304 0.685 0.308
Ca 0.388 0.920 0.499
Ca 0.168 0.430 0.111
Ca 0.716 0.098 0.086
Ge 0.644 0.403 0.228
Ge 0.954 0.976 0.399
Ge 0.361 0.491 0.446
Ge 0.260 0.885 0.169
Kr 0.240 0.542 0.942
Kr 0.765 0.829 0.940
Kr 0.179 0.849 0.769
Kr 0.677 0.167 0.833
Kr 0.663 0.657 0.629
O 0.160 0.409 0.672
O 0.242 0.424 0.351
O 0.714 0.037 0.457
O 0.362 0.957 0.265
O 0.856 0.334 0.160
O 0.379 0.311 0.189
O 0.644 0.041 0.626
O 0.129 0.087 0.593
O 0.746 0.333 0.309
O 0.596 0.556 0.795
O 0.505 0.884 0.113
O 0.640 0.615 0.253
O 0.799 0.523 0.792
O 0.602 0.376 0.466
O 0.118 0.498 0.503
O 0.217 0.127 0.995
O 0.405 0.224 0.021
O 0.135 0.688 0.175
O 0.017 0.207 0.010
O 0.051 0.938 0.588
O 0.201 0.347 0.727
O 0.503 0.679 0.436
O 0.060 0.783 0.402
O 0.017 0.997 0.149
O 0.863 0.009 0.310
O 0.188 0.112 0.439
O 0.698 0.190 0.632
Ca has 5 to 7 O at 2.20–2.73 Å (uncounted ones from 2.75); Ge has 4 O at 1.74–1.80 Å; O–O contacts of 1.21–1.35 Å.
By those neighbours, the Ca polyhedra share corners and edges with one another and form sheets; no two Ge share an anion; no two Kr share an anion. All the bonds between cations and anions together form isolated groups and sheets.

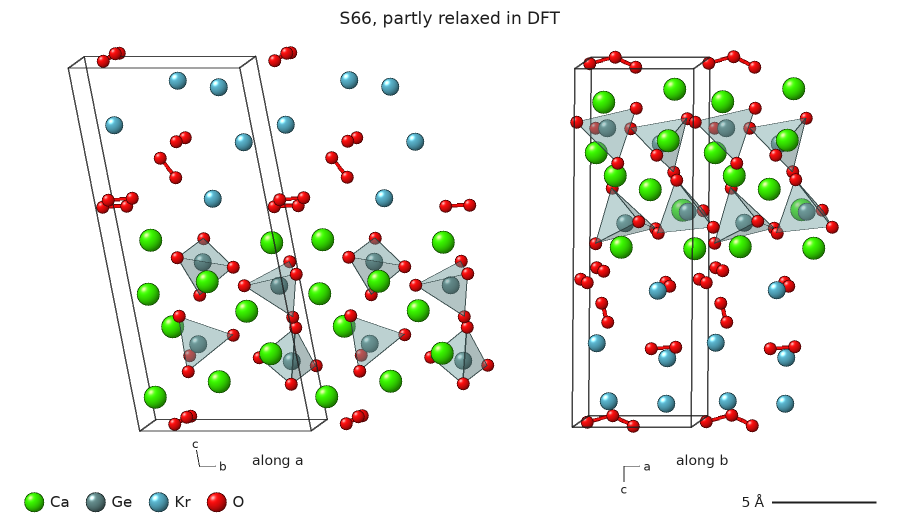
S66, partly relaxed in DFT, seen along a (left) and along b (right), with its conventional cell outlined. Polyhedra are drawn round Ge, and the bonds of Ca are left out.

Volume 18.64 Å³/atom. Energy +3.1 meV/atom above DFT's lowest, where the learned potential had +2.6 above its own lowest of these.
On the final k-mesh, 4×3×2, the largest force is 0.086 eV/Å.
The gap is 0.44 eV, and the smallest direct one 0.44 eV.
The valence top lies at k = (0.000, 0.333, 0.000) in the calculated cell's axes in the down spin, and is 96% O p. Its inverse masses along x, y and z are 0.26, 0.04 and -0.01 per electron mass.
The conduction bottom lies at k = (0.000, 0.000, 0.000) in the calculated cell's axes in the down spin, and is 96% O p. Its inverse masses along x, y and z are 0.07, 0.03 and 0.00 per electron mass.
The net moment's size is 8.00 μB for the 45 atoms, with O 0.00 to 0.88 in the atoms' spheres.
The relaxation and the bands in r²SCAN+rVV10 took 24253 s on 16 CPU cores (AMD EPYC), not counting earlier runs of it.
The density of states per eV and atom, smeared by 0.1 eV, against the energy in eV from the valence top. An orbital's share counts only what lies in the atoms' spheres. Energies with no states are left out. Columns: total, O p, Ca d, Ge s, Ge p, Kr p, up, down.
-8.0: 0.20 0.16 0.00 0.00 0.00 0.00 0.09 0.11
-7.8: 0.04 0.03 0.00 0.00 0.00 0.00 0.01 0.03
-7.6: 0.12 0.09 0.00 0.00 0.00 0.00 0.03 0.08
-7.4: 0.20 0.12 0.00 0.03 0.00 0.00 0.13 0.07
-7.2: 0.67 0.35 0.01 0.12 0.00 0.00 0.28 0.39
-7.0: 0.47 0.26 0.00 0.08 0.00 0.00 0.13 0.34
-6.8: 0.24 0.12 0.00 0.05 0.00 0.00 0.08 0.16
-6.6: 0.20 0.15 0.00 0.00 0.00 0.00 0.05 0.15
-6.4: 0.17 0.13 0.00 0.00 0.00 0.00 0.06 0.11
-6.2: 0.04 0.03 0.00 0.00 0.00 0.00 0.01 0.03
-6.0: 0.08 0.06 0.00 0.00 0.00 0.00 0.00 0.08
-5.8: 0.04 0.00 0.00 0.00 0.00 0.02 0.02 0.02
-5.6: 0.30 0.01 0.00 0.00 0.00 0.21 0.17 0.14
-5.4: 0.50 0.06 0.00 0.00 0.00 0.31 0.21 0.30
-5.2: 0.28 0.07 0.00 0.00 0.00 0.13 0.08 0.19
-5.0: 0.42 0.06 0.00 0.00 0.00 0.25 0.20 0.22
-4.8: 0.80 0.17 0.01 0.00 0.04 0.37 0.40 0.39
-4.6: 1.02 0.28 0.01 0.00 0.07 0.37 0.52 0.50
-4.4: 1.11 0.31 0.01 0.00 0.08 0.43 0.56 0.56
-4.2: 0.90 0.29 0.01 0.00 0.07 0.30 0.43 0.47
-4.0: 0.43 0.22 0.01 0.00 0.05 0.04 0.23 0.20
-3.8: 0.40 0.22 0.01 0.00 0.05 0.02 0.23 0.17
-3.6: 0.13 0.07 0.00 0.00 0.02 0.01 0.07 0.06
-3.4: 0.03 0.02 0.00 0.00 0.00 0.00 0.03 0.00
-3.2: 0.23 0.15 0.00 0.00 0.00 0.00 0.14 0.08
-3.0: 0.60 0.38 0.01 0.00 0.00 0.00 0.30 0.30
-2.8: 0.70 0.45 0.01 0.00 0.01 0.00 0.32 0.37
-2.6: 0.90 0.61 0.02 0.00 0.01 0.00 0.52 0.37
-2.4: 0.93 0.64 0.02 0.00 0.01 0.00 0.55 0.37
-2.2: 0.90 0.62 0.02 0.00 0.01 0.00 0.50 0.40
-2.0: 0.98 0.68 0.03 0.00 0.01 0.00 0.52 0.46
-1.8: 1.04 0.73 0.03 0.00 0.00 0.00 0.55 0.49
-1.6: 0.80 0.57 0.02 0.00 0.00 0.00 0.42 0.39
-1.4: 0.75 0.55 0.01 0.00 0.00 0.00 0.43 0.32
-1.2: 0.44 0.33 0.01 0.00 0.00 0.00 0.24 0.20
-1.0: 0.24 0.18 0.00 0.00 0.00 0.00 0.12 0.12
-0.8: 0.08 0.07 0.00 0.00 0.00 0.00 0.07 0.01
-0.6: 0.05 0.04 0.00 0.00 0.00 0.00 0.05 0.00
-0.2: 0.03 0.02 0.00 0.00 0.00 0.00 0.00 0.03
0.0: 0.07 0.05 0.00 0.00 0.00 0.00 0.00 0.07
0.2: 0.01 0.01 0.00 0.00 0.00 0.00 0.00 0.01
0.4: 0.08 0.06 0.00 0.00 0.00 0.00 0.00 0.08
0.6: 0.13 0.10 0.00 0.00 0.00 0.00 0.00 0.13
0.8: 0.21 0.16 0.00 0.00 0.00 0.00 0.00 0.21
1.0: 0.22 0.17 0.00 0.00 0.00 0.00 0.00 0.22
1.2: 0.15 0.12 0.00 0.00 0.00 0.00 0.00 0.15
1.4: 0.09 0.07 0.00 0.00 0.00 0.00 0.00 0.09
3.2: 0.01 0.00 0.00 0.00 0.00 0.00 0.01 0.00
3.4: 0.02 0.00 0.00 0.00 0.00 0.00 0.02 0.01
3.6: 0.05 0.01 0.00 0.00 0.00 0.00 0.03 0.02
3.8: 0.08 0.01 0.00 0.00 0.00 0.00 0.04 0.03
4.0: 0.05 0.01 0.00 0.00 0.00 0.00 0.03 0.02
4.2: 0.11 0.02 0.01 0.00 0.00 0.00 0.06 0.05
4.4: 0.11 0.02 0.01 0.00 0.00 0.00 0.05 0.06
4.6: 0.13 0.03 0.02 0.01 0.00 0.00 0.07 0.05
4.8: 0.16 0.03 0.02 0.01 0.00 0.00 0.07 0.09
5.0: 0.24 0.03 0.06 0.01 0.00 0.00 0.13 0.11
5.2: 0.37 0.04 0.10 0.01 0.00 0.00 0.19 0.18
5.4: 0.40 0.05 0.10 0.02 0.00 0.00 0.21 0.19
5.6: 0.40 0.05 0.10 0.02 0.00 0.00 0.21 0.19
5.8: 0.52 0.06 0.17 0.02 0.00 0.00 0.27 0.25
6.0: 0.66 0.07 0.25 0.02 0.01 0.00 0.34 0.32
6.2: 0.72 0.07 0.29 0.02 0.01 0.00 0.36 0.36
6.4: 0.76 0.07 0.32 0.01 0.01 0.01 0.38 0.38
6.6: 0.69 0.06 0.29 0.01 0.01 0.01 0.34 0.36
6.8: 0.69 0.05 0.28 0.01 0.01 0.01 0.35 0.34
7.0: 0.72 0.05 0.31 0.01 0.01 0.01 0.37 0.35
7.2: 0.71 0.05 0.33 0.00 0.01 0.01 0.35 0.36
7.4: 0.75 0.05 0.37 0.01 0.01 0.01 0.38 0.37
7.6: 0.75 0.05 0.38 0.00 0.01 0.01 0.37 0.38

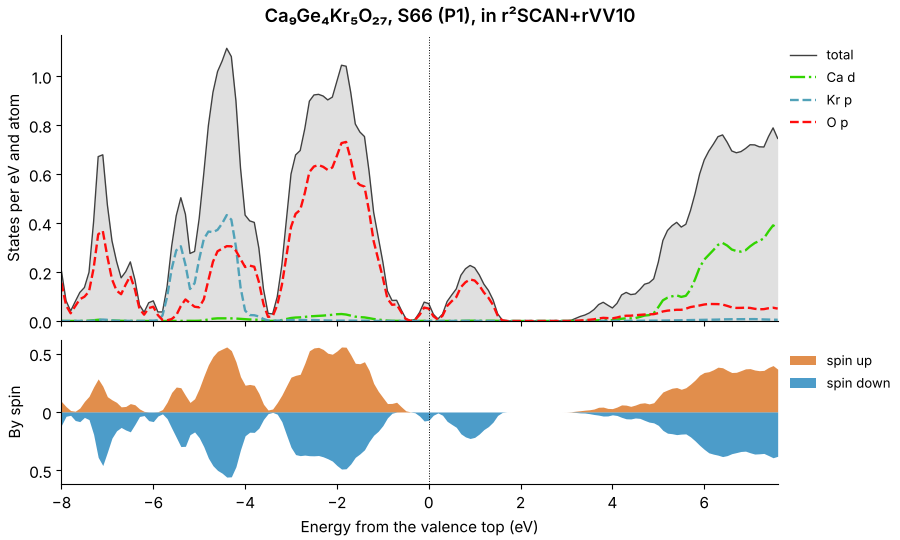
Density of states of S66, smeared by 0.1 eV. The gap on the k-mesh is 0.44 eV. The valence top has most weight on O p, and the conduction bottom on O p. No bands along a path were calculated for this cell of 45 atoms.

S8, an ordered state, has 45 atoms in the cell that was calculated.
Its relaxation, from the learned potential's structure, with the volume in Å³/atom, the pressure in GPa, the largest force in eV/Å and the energy in meV/atom above the last step's:
18.863 +0.22 0.475 +2.09
18.585 +0.44 0.494 +1.68
18.348 +0.29 0.290 +0.57
18.253 -0.24 0.312 +0.99
18.304 -0.08 0.130 +0.24
18.348 -0.16 0.122 +0.19
18.313 -0.10 0.048 +0.07
18.056 +0.32 0.111 +0.33
18.224 +0.03 0.047 +0.05
18.226 +0.04 0.060 +0.03
18.275 +0.03 0.074 +0.01
18.373 -0.07 0.067 +0.02
18.372 -0.06 0.029 0.00
Relaxed:
P1; a 5.801, b 8.282, c 17.223, α 91.9, β 90.8, γ 91.3
Ca 0.877 0.034 0.236
Ca 0.129 0.756 0.389
Ca 0.449 0.127 0.339
Ca 0.064 0.092 0.502
Ca 0.177 0.395 0.174
Ca 0.658 0.575 0.284
Ca 0.613 0.420 0.474
Ca 0.757 0.748 0.085
Ca 0.231 0.052 0.062
Ge 0.299 0.825 0.205
Ge 0.032 0.327 0.372
Ge 0.621 0.834 0.424
Ge 0.686 0.311 0.142
Kr 0.235 0.594 0.002
Kr 0.786 0.408 0.753
Kr 0.302 0.727 0.797
Kr 0.254 0.203 0.879
Kr 0.316 0.096 0.666
O 0.724 0.995 0.966
O 0.712 0.860 0.326
O 0.274 0.293 0.433
O 0.614 0.281 0.241
O 0.066 0.863 0.140
O 0.539 0.911 0.158
O 0.333 0.515 0.590
O 0.749 0.234 0.572
O 0.209 0.925 0.289
O 0.757 0.367 0.956
O 0.433 0.283 0.087
O 0.325 0.622 0.224
O 0.727 0.510 0.950
O 0.385 0.957 0.447
O 0.874 0.854 0.480
O 0.828 0.859 0.663
O 0.536 0.908 0.987
O 0.803 0.514 0.148
O 0.701 0.750 0.639
O 0.918 0.344 0.563
O 0.920 0.916 0.981
O 0.483 0.639 0.415
O 0.922 0.521 0.378
O 0.927 0.193 0.119
O 0.119 0.257 0.281
O 0.805 0.204 0.408
O 0.196 0.622 0.581
Ca has 5 to 7 O at 2.19–2.72 Å (uncounted ones from 2.70); Ge has 4 O at 1.74–1.80 Å; O–O contacts of 1.21–1.35 Å.
By those neighbours, the Ca polyhedra share corners, edges and faces with one another and form sheets; no two Ge share an anion; no two Kr share an anion. All the bonds between cations and anions together form isolated groups and sheets.

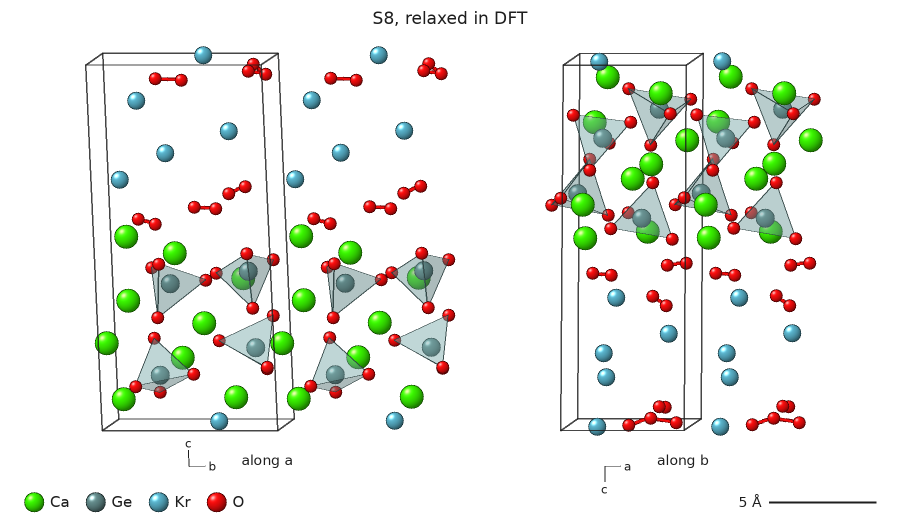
S8, relaxed in DFT, seen along a (left) and along b (right), with its conventional cell outlined. Polyhedra are drawn round Ge, and the bonds of Ca are left out.

Volume 18.37 Å³/atom. Energy +1.8 meV/atom above DFT's lowest, where the learned potential had +1.0 above its own lowest of these.
On the final k-mesh, 4×3×2, the largest force is 0.030 eV/Å.
The gap is 0.49 eV, and the smallest direct one 0.51 eV.
The valence top lies at k = (0.500, 0.333, 0.000) in the calculated cell's axes in the down spin, and is 96% O p. Its inverse masses along x, y and z are 0.13, 0.00 and 0.00 per electron mass.
The conduction bottom lies at k = (0.000, 0.333, 0.000) in the calculated cell's axes in the down spin, and is 97% O p. Its inverse masses along x, y and z are 0.07, 0.04 and 0.00 per electron mass.
The net moment's size is 8.00 μB for the 45 atoms, with O 0.00 to 0.90 in the atoms' spheres.
The relaxation and the bands in r²SCAN+rVV10 took 24822 s on 16 CPU cores (Intel(R) Xeon(R) Processor).
The density of states per eV and atom, smeared by 0.1 eV, against the energy in eV from the valence top. An orbital's share counts only what lies in the atoms' spheres. Energies with no states are left out. Columns: total, O p, Ca d, Ge s, Ge p, Kr p, up, down.
-8.0: 0.15 0.11 0.00 0.00 0.00 0.00 0.02 0.13
-7.8: 0.16 0.12 0.00 0.00 0.00 0.00 0.00 0.16
-7.6: 0.03 0.02 0.00 0.00 0.00 0.00 0.00 0.03
-7.4: 0.07 0.05 0.00 0.00 0.00 0.00 0.00 0.07
-7.2: 0.22 0.13 0.00 0.02 0.00 0.00 0.03 0.19
-7.0: 0.46 0.20 0.00 0.12 0.00 0.00 0.21 0.25
-6.8: 0.49 0.27 0.00 0.08 0.00 0.00 0.14 0.34
-6.6: 0.38 0.23 0.00 0.05 0.00 0.00 0.18 0.20
-6.4: 0.26 0.19 0.00 0.01 0.00 0.00 0.10 0.16
-6.2: 0.01 0.01 0.00 0.00 0.00 0.00 0.00 0.01
-6.0: 0.07 0.05 0.00 0.00 0.00 0.00 0.03 0.04
-5.8: 0.15 0.10 0.00 0.00 0.00 0.01 0.08 0.07
-5.6: 0.25 0.03 0.00 0.00 0.00 0.15 0.12 0.13
-5.4: 0.52 0.06 0.00 0.00 0.00 0.32 0.25 0.27
-5.2: 0.34 0.03 0.00 0.00 0.00 0.22 0.12 0.21
-5.0: 0.49 0.04 0.00 0.00 0.00 0.32 0.24 0.26
-4.8: 0.53 0.04 0.00 0.00 0.00 0.35 0.25 0.28
-4.6: 0.79 0.15 0.01 0.00 0.04 0.38 0.38 0.41
-4.4: 0.92 0.25 0.01 0.00 0.07 0.35 0.48 0.44
-4.2: 0.96 0.31 0.01 0.00 0.08 0.31 0.47 0.49
-4.0: 0.51 0.26 0.01 0.00 0.07 0.04 0.24 0.27
-3.8: 0.51 0.29 0.01 0.00 0.07 0.01 0.26 0.25
-3.6: 0.39 0.23 0.01 0.00 0.05 0.00 0.22 0.17
-3.4: 0.12 0.07 0.00 0.00 0.02 0.00 0.06 0.06
-3.2: 0.02 0.01 0.00 0.00 0.00 0.00 0.01 0.00
-3.0: 0.23 0.15 0.00 0.00 0.00 0.00 0.17 0.06
-2.8: 0.69 0.46 0.01 0.00 0.00 0.01 0.42 0.28
-2.6: 0.76 0.50 0.01 0.00 0.01 0.01 0.37 0.38
-2.4: 0.83 0.56 0.02 0.00 0.01 0.00 0.45 0.38
-2.2: 0.86 0.58 0.02 0.00 0.01 0.00 0.49 0.37
-2.0: 0.95 0.65 0.02 0.00 0.01 0.00 0.54 0.41
-1.8: 0.89 0.61 0.03 0.00 0.00 0.00 0.45 0.44
-1.6: 0.95 0.66 0.03 0.00 0.00 0.00 0.48 0.48
-1.4: 0.86 0.61 0.02 0.00 0.00 0.00 0.44 0.41
-1.2: 0.75 0.54 0.01 0.00 0.00 0.00 0.43 0.32
-1.0: 0.46 0.34 0.01 0.00 0.00 0.00 0.25 0.21
-0.8: 0.27 0.20 0.00 0.00 0.00 0.00 0.14 0.13
-0.6: 0.12 0.09 0.00 0.00 0.00 0.00 0.09 0.02
-0.4: 0.04 0.03 0.00 0.00 0.00 0.00 0.04 0.00
-0.2: 0.02 0.02 0.00 0.00 0.00 0.00 0.00 0.02
0.0: 0.08 0.06 0.00 0.00 0.00 0.00 0.00 0.08
0.2: 0.01 0.01 0.00 0.00 0.00 0.00 0.00 0.01
0.4: 0.06 0.04 0.00 0.00 0.00 0.00 0.00 0.06
0.6: 0.20 0.15 0.00 0.00 0.00 0.00 0.00 0.20
0.8: 0.16 0.12 0.00 0.00 0.00 0.00 0.00 0.16
1.0: 0.13 0.10 0.00 0.00 0.00 0.00 0.00 0.13
1.2: 0.17 0.12 0.00 0.00 0.00 0.00 0.00 0.17
1.4: 0.16 0.12 0.00 0.00 0.00 0.00 0.00 0.16
3.8: 0.01 0.00 0.00 0.00 0.00 0.00 0.01 0.01
4.0: 0.02 0.00 0.00 0.00 0.00 0.00 0.01 0.00
4.2: 0.07 0.01 0.00 0.00 0.00 0.00 0.05 0.03
4.4: 0.10 0.03 0.01 0.00 0.00 0.00 0.07 0.03
4.6: 0.10 0.02 0.01 0.00 0.00 0.00 0.05 0.05
4.8: 0.13 0.03 0.02 0.00 0.00 0.00 0.06 0.07
5.0: 0.16 0.02 0.02 0.01 0.00 0.00 0.09 0.08
5.2: 0.26 0.04 0.05 0.01 0.00 0.00 0.13 0.13
5.4: 0.37 0.04 0.10 0.02 0.00 0.00 0.19 0.18
5.6: 0.36 0.04 0.09 0.02 0.00 0.00 0.19 0.18
5.8: 0.45 0.06 0.12 0.02 0.00 0.00 0.25 0.20
6.0: 0.57 0.06 0.17 0.01 0.00 0.01 0.30 0.27
6.2: 0.70 0.07 0.25 0.02 0.01 0.01 0.36 0.34
6.4: 0.73 0.07 0.28 0.02 0.01 0.01 0.36 0.38
6.6: 0.69 0.06 0.28 0.01 0.01 0.01 0.33 0.36
6.8: 0.73 0.06 0.31 0.01 0.01 0.01 0.37 0.36
7.0: 0.69 0.05 0.29 0.01 0.01 0.01 0.36 0.33
7.2: 0.77 0.06 0.33 0.01 0.01 0.01 0.38 0.38
7.4: 0.74 0.06 0.33 0.01 0.01 0.01 0.37 0.37
7.6: 0.72 0.05 0.34 0.00 0.01 0.01 0.35 0.36
7.8: 0.72 0.06 0.37 0.00 0.01 0.00 0.37 0.35

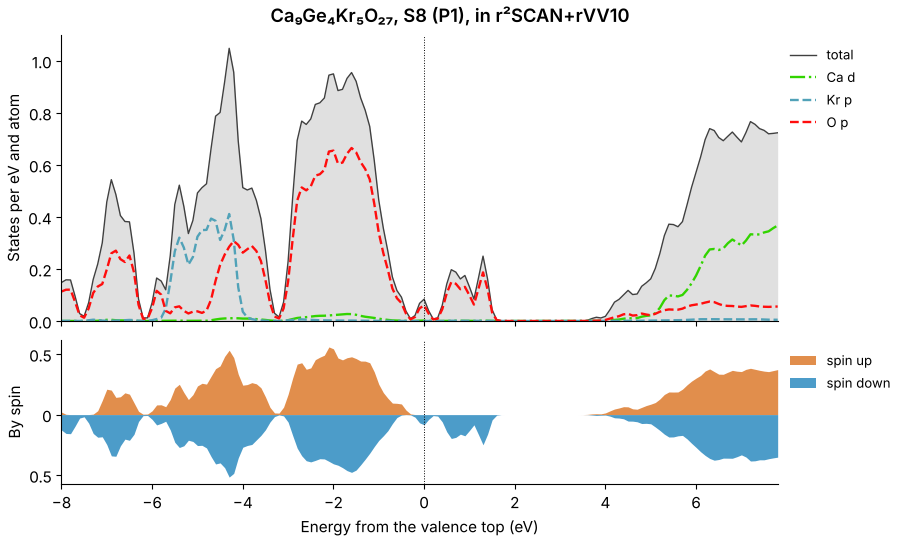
Density of states of S8, smeared by 0.1 eV. The gap on the k-mesh is 0.49 eV. The valence top has most weight on O p, and the conduction bottom on O p. No bands along a path were calculated for this cell of 45 atoms.

S9, an ordered state, has 45 atoms in the cell that was calculated.
Its relaxation, from the learned potential's structure, with the volume in Å³/atom, the pressure in GPa, the largest force in eV/Å and the energy in meV/atom above the last step's:
19.150 +0.22 0.504 +1.92
18.870 +0.46 0.516 +1.54
18.626 +0.17 0.198 +0.35
18.707 -0.15 0.395 +0.32
18.675 -0.05 0.203 +0.21
18.694 -0.10 0.089 +0.07
18.594 -0.01 0.045 +0.03
18.507 +0.06 0.043 +0.03
18.540 -0.13 0.069 0.00
18.488 -0.02 0.206 +0.10
18.511 +0.04 0.039 0.00
Relaxed:
P1; a 5.777, b 8.278, c 17.434, α 88.5, β 89.3, γ 88.5
Ca 0.604 0.997 0.752
Ca 0.850 0.292 0.600
Ca 0.173 0.916 0.649
Ca 0.785 0.972 0.487
Ca 0.907 0.629 0.812
Ca 0.384 0.464 0.703
Ca 0.335 0.639 0.515
Ca 0.485 0.268 0.899
Ca 0.954 0.955 0.924
Ge 0.029 0.201 0.783
Ge 0.755 0.720 0.615
Ge 0.343 0.221 0.565
Ge 0.414 0.708 0.844
Kr 0.898 0.435 0.005
Kr 0.988 0.823 0.111
Kr 0.003 0.382 0.218
Kr 0.495 0.674 0.240
Kr 0.017 0.973 0.319
O 0.431 0.008 0.013
O 0.438 0.183 0.662
O 0.996 0.763 0.555
O 0.336 0.751 0.747
O 0.799 0.157 0.848
O 0.273 0.108 0.827
O 0.045 0.559 0.403
O 0.464 0.841 0.418
O 0.935 0.112 0.699
O 0.513 0.215 0.157
O 0.162 0.727 0.900
O 0.056 0.406 0.765
O 0.480 0.079 0.181
O 0.106 0.100 0.542
O 0.595 0.208 0.510
O 0.539 0.222 0.338
O 0.248 0.108 0.995
O 0.534 0.507 0.837
O 0.418 0.335 0.359
O 0.634 0.730 0.426
O 0.633 0.082 0.000
O 0.204 0.415 0.575
O 0.645 0.527 0.609
O 0.655 0.824 0.866
O 0.842 0.778 0.706
O 0.527 0.848 0.580
O 0.907 0.454 0.416
Ca has 5 to 7 O at 2.19–2.74 Å (uncounted ones from 2.76); Ge has 4 O at 1.74–1.80 Å; O–O contacts of 1.21–1.36 Å.
By those neighbours, the Ca polyhedra share corners, edges and faces with one another and form sheets; no two Ge share an anion; no two Kr share an anion. All the bonds between cations and anions together form isolated groups and sheets.

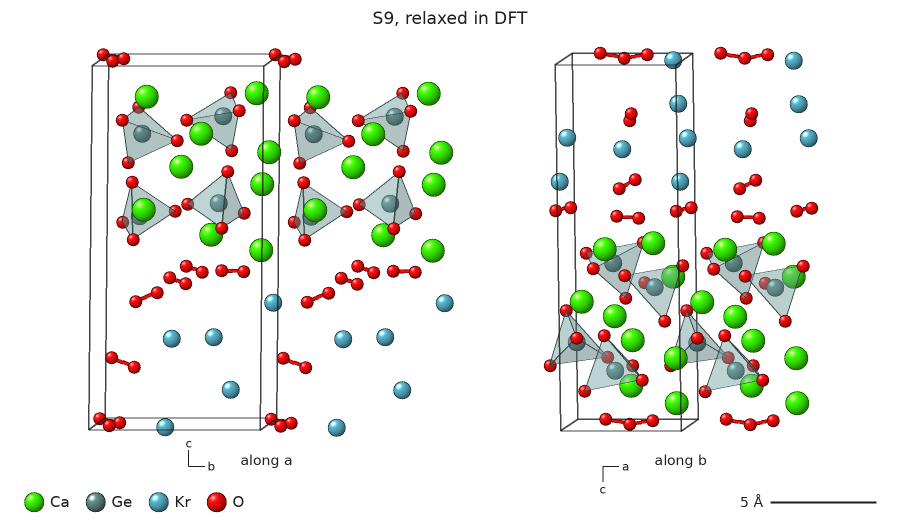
S9, relaxed in DFT, seen along a (left) and along b (right), with its conventional cell outlined. Polyhedra are drawn round Ge, and the bonds of Ca are left out.

Volume 18.51 Å³/atom. Energy +2.9 meV/atom above DFT's lowest, where the learned potential had +1.1 above its own lowest of these.
On the final k-mesh, 4×3×2, the largest force is 0.038 eV/Å.
The gap is 0.53 eV, and the smallest direct one 0.56 eV.
The valence top lies at k = (0.500, 0.333, 0.000) in the calculated cell's axes in the down spin, and is 96% O p. Its inverse masses along x, y and z are 0.13, 0.01 and 0.00 per electron mass.
The conduction bottom lies at k = (0.000, 0.000, 0.000) in the calculated cell's axes in the down spin, and is 96% O p. Its inverse masses along x, y and z are 0.06, 0.01 and 0.00 per electron mass.
The net moment's size is 8.00 μB for the 45 atoms, with O 0.00 to 0.88 in the atoms' spheres.
The relaxation and the bands in r²SCAN+rVV10 took 15423 s on 16 CPU cores (AMD EPYC).
The density of states per eV and atom, smeared by 0.1 eV, against the energy in eV from the valence top. An orbital's share counts only what lies in the atoms' spheres. Energies with no states are left out. Columns: total, O p, Ca d, Ge s, Ge p, Kr p, up, down.
-8.0: 0.24 0.18 0.00 0.00 0.00 0.00 0.01 0.23
-7.8: 0.16 0.13 0.00 0.00 0.00 0.00 0.00 0.16
-7.6: 0.03 0.02 0.00 0.00 0.00 0.00 0.00 0.03
-7.4: 0.01 0.01 0.00 0.00 0.00 0.00 0.00 0.01
-7.2: 0.15 0.08 0.00 0.02 0.00 0.00 0.04 0.11
-7.0: 0.47 0.19 0.00 0.13 0.00 0.00 0.22 0.25
-6.8: 0.47 0.27 0.00 0.07 0.00 0.00 0.15 0.32
-6.6: 0.47 0.29 0.00 0.05 0.00 0.00 0.18 0.29
-6.4: 0.23 0.17 0.00 0.01 0.00 0.00 0.09 0.14
-6.2: 0.09 0.07 0.00 0.00 0.00 0.00 0.00 0.09
-6.0: 0.08 0.06 0.00 0.00 0.00 0.00 0.05 0.03
-5.8: 0.14 0.10 0.00 0.00 0.00 0.01 0.05 0.08
-5.6: 0.13 0.03 0.00 0.00 0.00 0.06 0.04 0.09
-5.4: 0.42 0.04 0.00 0.00 0.00 0.26 0.19 0.23
-5.2: 0.52 0.02 0.00 0.00 0.00 0.36 0.25 0.27
-5.0: 0.53 0.04 0.00 0.00 0.00 0.35 0.26 0.28
-4.8: 0.51 0.04 0.00 0.00 0.01 0.33 0.26 0.25
-4.6: 0.82 0.18 0.01 0.00 0.04 0.39 0.39 0.43
-4.4: 0.82 0.27 0.01 0.00 0.07 0.25 0.42 0.40
-4.2: 0.97 0.30 0.01 0.00 0.08 0.33 0.49 0.48
-4.0: 0.64 0.26 0.01 0.00 0.06 0.14 0.30 0.34
-3.8: 0.51 0.29 0.01 0.00 0.06 0.01 0.28 0.24
-3.6: 0.35 0.20 0.01 0.00 0.04 0.00 0.19 0.16
-3.4: 0.11 0.06 0.00 0.00 0.01 0.00 0.05 0.05
-3.2: 0.03 0.02 0.00 0.00 0.00 0.00 0.02 0.00
-3.0: 0.24 0.16 0.00 0.00 0.00 0.00 0.16 0.08
-2.8: 0.61 0.39 0.01 0.00 0.01 0.00 0.30 0.31
-2.6: 0.69 0.45 0.02 0.00 0.01 0.00 0.31 0.39
-2.4: 0.87 0.59 0.02 0.00 0.01 0.00 0.52 0.35
-2.2: 0.96 0.67 0.02 0.00 0.01 0.00 0.61 0.35
-2.0: 0.97 0.68 0.02 0.00 0.01 0.00 0.57 0.41
-1.8: 0.89 0.61 0.03 0.00 0.00 0.00 0.46 0.44
-1.6: 0.96 0.67 0.03 0.00 0.00 0.00 0.48 0.48
-1.4: 0.86 0.61 0.02 0.00 0.00 0.00 0.45 0.41
-1.2: 0.74 0.54 0.01 0.00 0.00 0.00 0.43 0.32
-1.0: 0.44 0.32 0.01 0.00 0.00 0.00 0.23 0.20
-0.8: 0.26 0.19 0.00 0.00 0.00 0.00 0.13 0.13
-0.6: 0.12 0.09 0.00 0.00 0.00 0.00 0.10 0.02
-0.4: 0.03 0.02 0.00 0.00 0.00 0.00 0.03 0.00
-0.2: 0.02 0.02 0.00 0.00 0.00 0.00 0.00 0.02
0.0: 0.08 0.06 0.00 0.00 0.00 0.00 0.00 0.08
0.2: 0.01 0.01 0.00 0.00 0.00 0.00 0.00 0.01
0.4: 0.03 0.02 0.00 0.00 0.00 0.00 0.00 0.03
0.6: 0.08 0.06 0.00 0.00 0.00 0.00 0.00 0.08
0.8: 0.08 0.06 0.00 0.00 0.00 0.00 0.00 0.08
1.0: 0.21 0.16 0.00 0.00 0.00 0.00 0.00 0.21
1.2: 0.28 0.21 0.00 0.00 0.00 0.00 0.00 0.28
1.4: 0.19 0.15 0.00 0.00 0.00 0.00 0.00 0.19
1.6: 0.01 0.01 0.00 0.00 0.00 0.00 0.00 0.01
3.6: 0.02 0.00 0.00 0.00 0.00 0.00 0.01 0.01
3.8: 0.02 0.00 0.00 0.00 0.00 0.00 0.02 0.01
4.0: 0.05 0.01 0.00 0.00 0.00 0.00 0.03 0.02
4.2: 0.09 0.02 0.01 0.00 0.00 0.00 0.06 0.03
4.4: 0.10 0.02 0.01 0.00 0.00 0.00 0.05 0.05
4.6: 0.12 0.03 0.01 0.00 0.00 0.00 0.06 0.06
4.8: 0.15 0.02 0.02 0.01 0.00 0.00 0.07 0.08
5.0: 0.16 0.02 0.02 0.01 0.00 0.00 0.08 0.08
5.2: 0.27 0.03 0.06 0.01 0.00 0.00 0.14 0.13
5.4: 0.37 0.04 0.10 0.02 0.00 0.00 0.20 0.18
5.6: 0.42 0.05 0.10 0.02 0.00 0.00 0.21 0.21
5.8: 0.43 0.05 0.12 0.02 0.00 0.00 0.23 0.20
6.0: 0.51 0.06 0.16 0.02 0.00 0.00 0.27 0.24
6.2: 0.65 0.07 0.24 0.02 0.01 0.01 0.33 0.31
6.4: 0.72 0.07 0.27 0.02 0.01 0.01 0.35 0.37
6.6: 0.68 0.06 0.27 0.01 0.01 0.01 0.33 0.35
6.8: 0.70 0.05 0.30 0.01 0.01 0.01 0.35 0.35
7.0: 0.67 0.05 0.29 0.01 0.01 0.01 0.35 0.32
7.2: 0.78 0.06 0.35 0.01 0.01 0.01 0.40 0.38
7.4: 0.69 0.05 0.32 0.00 0.01 0.00 0.33 0.36
7.6: 0.69 0.05 0.34 0.00 0.01 0.00 0.35 0.34
7.8: 0.74 0.06 0.40 0.00 0.01 0.00 0.37 0.37

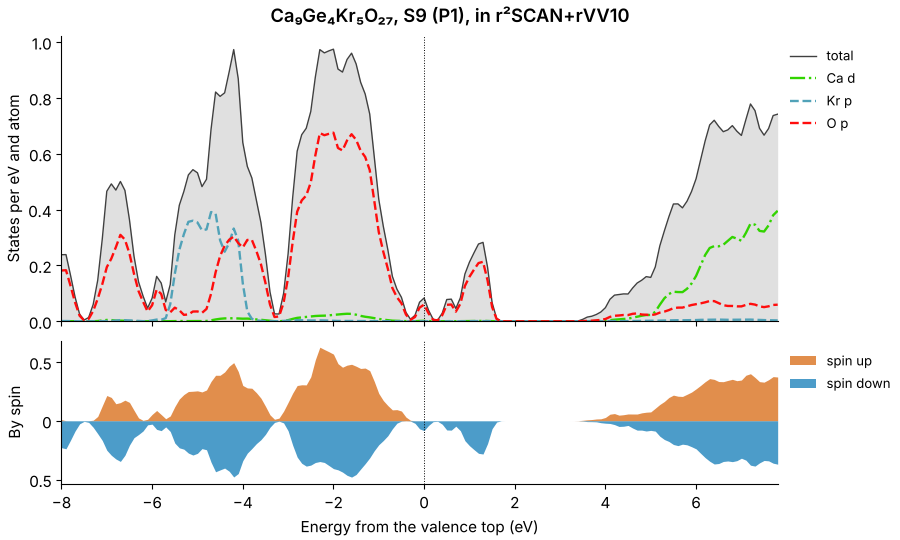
Density of states of S9, smeared by 0.1 eV. The gap on the k-mesh is 0.53 eV. The valence top has most weight on O p, and the conduction bottom on O p. No bands along a path were calculated for this cell of 45 atoms.
